# The electronic structure of K3AgSe2O6, state by state (part 2 of 2)

The nominal charges in K3AgSe2O6 are K +1, Ag +1, Se +4 and O -2. A search with a learned interatomic potential found its low states, of which a few were chosen to stand for the rest. The states were relaxed in DFT (VASP 6.6.1, r²SCAN+rVV10, PAW, a cutoff of 600 eV, no spin-orbit coupling and no U), keeping their symmetry. They were picked by the potential's energies, as the lowest states of the close polymorphs and of some unlike ones, with samples of the orderings, so some low states are left out. The relaxations used a coarser k-mesh than the final energies and bands. A structure is given by its space group, its conventional cell in Å and degrees, and one atom of each site, with its Wyckoff position and fractional coordinates. Wave vectors and meshes refer to the primitive cell that was calculated, which isn't always the one printed. An atom's neighbours are those within 1.2 times the distance of its nearest, with each distance scaled by the two atoms' covalent radii, and any within the sum of those radii.

F2-42, an ordering of polymorph F2, has 36 atoms in the cell that was calculated.
Relaxed:
P1; a 6.033, b 6.784, c 15.397, α 89.8, β 80.0, γ 89.9
K 0.455 0.505 0.100
K 0.987 0.645 0.004
K 0.895 0.785 0.233
K 0.342 0.148 0.329
K 0.346 0.642 0.348
K 0.211 0.849 0.564
K 0.105 0.521 0.788
K 0.672 0.658 0.651
K 0.546 0.797 0.878
Ag 0.979 0.139 0.005
Ag 0.805 0.524 0.436
Ag 0.671 0.162 0.673
Se 0.903 0.295 0.224
Se 0.439 0.991 0.111
Se 0.244 0.348 0.549
Se 0.788 0.026 0.447
Se 0.544 0.297 0.882
Se 0.112 0.014 0.783
O 0.137 0.422 0.237
O 0.695 0.422 0.290
O 0.864 0.363 0.121
O 0.470 0.875 0.206
O 0.199 0.887 0.089
O 0.643 0.883 0.036
O 0.060 0.471 0.624
O 0.128 0.365 0.456
O 0.461 0.513 0.527
O 0.782 0.979 0.557
O 0.554 0.916 0.425
O 0.992 0.863 0.401
O 0.757 0.417 0.917
O 0.316 0.420 0.935
O 0.559 0.388 0.776
O 0.099 0.923 0.887
O 0.896 0.895 0.747
O 0.341 0.892 0.728
K has 5 to 7 O at 2.57–3.19 Å (uncounted ones from 3.13); Ag has 2 to 5 O at 2.19–2.79 Å (uncounted ones from 2.64); Se has 3 O at 1.68–1.73 Å.
By those neighbours, the K polyhedra share corners, edges and faces with one another and form a three-dimensional network; no two Ag share an anion; no two Se share an anion. All the bonds between cations and anions together form a three-dimensional network.
Volume 17.24 Å³/atom. Energy +13.1 meV/atom above DFT's lowest, where the learned potential had +11.9 above its own lowest of these.
On the final k-mesh, 4×4×2, the largest force is 0.029 eV/Å.
The gap is 3.58 eV, and direct.
The valence top lies at k = (0.500, 0.000, 0.000) in the calculated cell's axes, and is 60% Ag d and 37% O p. Its inverse masses along x, y and z are 0.14, 0.02 and 0.07 per electron mass.
The conduction bottom lies at k = (0.500, 0.000, 0.000) in the calculated cell's axes, and is 42% O p, 18% Se p, 10% Ag s, 9% O s and 6% K s. Its inverse masses along x, y and z are 0.01, 0.17 and 0.30 per electron mass.
The relaxation and the bands in r²SCAN+rVV10 took 33.13 CPU core-hours.
In our DFT code, on that code's own k-mesh, r²SCAN without rVV10 gives a gap of 3.64 eV and the hybrid with 33.8% exact exchange 6.58 eV. That share is 1/ε∞, with ε∞ = 2.96 from r²SCAN's linear response for F2-1. Adding the shift gives 6.52 eV.

F2-7, an ordering of polymorph F2, has 36 atoms in the cell that was calculated.
Relaxed:
P1; a 5.899, b 6.940, c 15.562, α 89.1, β 81.1, γ 89.5
K 0.988 0.849 0.996
K 0.460 0.489 0.119
K 0.999 0.347 0.997
K 0.899 0.199 0.227
K 0.348 0.325 0.350
K 0.681 0.841 0.664
K 0.096 0.481 0.771
K 0.633 0.351 0.640
K 0.545 0.210 0.888
Ag 0.382 0.828 0.325
Ag 0.796 0.509 0.436
Ag 0.191 0.171 0.553
Se 0.929 0.689 0.232
Se 0.449 0.006 0.116
Se 0.234 0.663 0.536
Se 0.774 0.990 0.446
Se 0.543 0.684 0.882
Se 0.114 0.011 0.766
O 0.727 0.550 0.295
O 0.176 0.619 0.270
O 0.959 0.575 0.136
O 0.350 0.125 0.210
O 0.707 0.113 0.085
O 0.288 0.103 0.045
O 0.295 0.679 0.638
O 0.390 0.462 0.500
O 0.959 0.576 0.555
O 0.582 0.056 0.532
O 0.963 0.178 0.431
O 0.628 0.029 0.360
O 0.276 0.594 0.912
O 0.688 0.580 0.957
O 0.639 0.560 0.790
O 0.995 0.121 0.860
O 0.380 0.106 0.748
O 0.980 0.129 0.689
K has 5 to 7 O at 2.58–3.16 Å (uncounted ones from 3.25); Ag has 2 or 4 O at 2.15–2.49 Å; Se has 3 O at 1.68–1.73 Å.
By those neighbours, the K polyhedra share corners, edges and faces with one another and form a three-dimensional network; the Ag polyhedra share corners with one another and form isolated groups and chains; no two Se share an anion. All the bonds between cations and anions together form a three-dimensional network.
Volume 17.48 Å³/atom. Energy +9.4 meV/atom above DFT's lowest, where the learned potential had +8.1 above its own lowest of these.
On the final k-mesh, 4×4×2, the largest force is 0.035 eV/Å.
The gap is 3.07 eV, and the smallest direct one 3.35 eV.
The valence top lies at k = (0.000, 0.000, 0.500) in the calculated cell's axes, and is 45% Ag d, 44% O p and 6% Se p. Its inverse masses along x, y and z are 0.16, 0.95 and 0.01 per electron mass.
The conduction bottom lies at k = (0.000, 0.500, 0.000) in the calculated cell's axes, and is 36% O p, 17% Ag s, 12% Se p, 11% O s and 8% Ag d. Its inverse masses along x, y and z are 0.83, 0.87 and 0.12 per electron mass.
The relaxation and the bands in r²SCAN+rVV10 took 16.78 CPU core-hours.
In our DFT code, on that code's own k-mesh, r²SCAN without rVV10 gives a gap of 3.18 eV and the hybrid with 33.8% exact exchange 5.98 eV. That share is 1/ε∞, with ε∞ = 2.96 from r²SCAN's linear response for F2-1. Adding the shift gives 5.87 eV.

F3-1, one ordering of polymorph F3, has 24 atoms in the cell that was calculated.
Its relaxation, from the learned potential's structure, with the volume in Å³/atom, the pressure in GPa, the largest force in eV/Å and the energy in meV/atom above the last step's:
17.385 +0.97 0.720 +1.94
17.039 +1.60 0.736 +2.02
17.181 +0.09 0.042 -0.04
17.164 -0.03 0.033 0.00
Relaxed:
C2/c; a 7.581, b 7.250, c 15.378, α 90.0, β 102.9, γ 90.0
K 4e 0.000 0.625 0.750
K 8f 0.832 0.626 0.410
Ag 4e 0.000 0.882 0.250
Se 8f 0.321 0.607 0.398
O 8f 0.246 0.347 0.786
O 8f 0.001 0.965 0.106
O 8f 0.161 0.540 0.919
K has 6 O at 2.66–2.95 Å; Ag has 4 O at 2.29–2.47 Å; Se has 3 O at 1.70–1.72 Å.
By those neighbours, the K polyhedra share corners and edges with one another and form a three-dimensional network; no two Ag share an anion; no two Se share an anion. All the bonds between cations and anions together form a three-dimensional network.

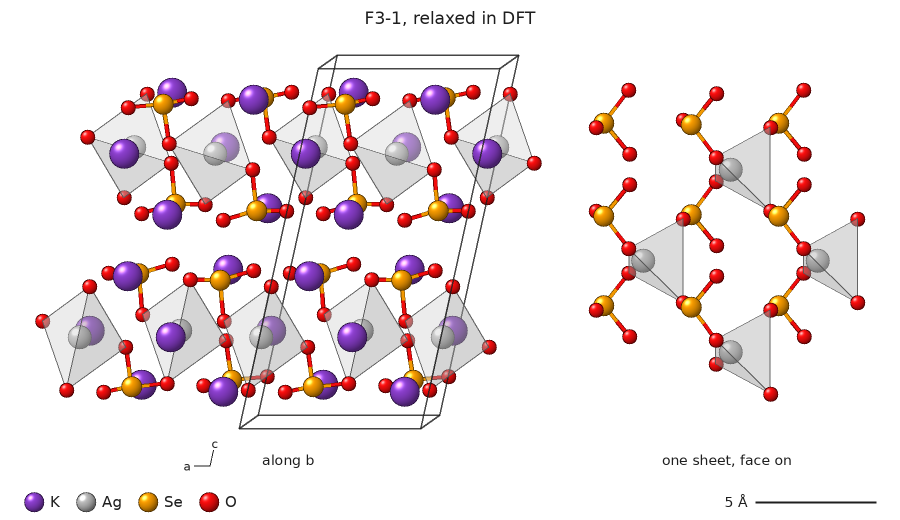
F3-1, relaxed in DFT, seen along b (left) and as one sheet, face on (right), with its conventional cell outlined. Polyhedra are drawn round Ag, and the bonds of K are left out.

Volume 17.16 Å³/atom. Energy +1.6 meV/atom above DFT's lowest, where the learned potential had +2.0 above its own lowest of these.
On the final k-mesh, 5×5×2, the largest force is 0.036 eV/Å.
The gap is 3.83 eV, and the smallest direct one 4.01 eV.
The valence top lies at C, and is 53% Ag d and 42% O p. Its inverse masses along x, y and z are 0.15, 0.06 and 0.25 per electron mass.
The conduction bottom lies at k = (0.200, 0.200, 0.500) in the calculated cell's axes, and is 30% O p, 18% Se p, 14% Ag s, 13% O s and 12% K s. Its inverse masses along x, y and z are 0.44, 0.40 and 1.19 per electron mass.
The relaxation and the bands in r²SCAN+rVV10 took 12.37 CPU core-hours.
In our DFT code, on that code's own k-mesh, r²SCAN without rVV10 gives a gap of 4.03 eV and the hybrid with 33.8% exact exchange 7.02 eV. That share is 1/ε∞, with ε∞ = 2.96 from r²SCAN's linear response for F2-1, since this one's own ε∞ wasn't calculated. Adding the shift gives 6.83 eV.
The bands nearest the valence top, in eV from it:
Γ: -0.90 -0.89 -0.72 -0.63 3.96 3.98 5.23 5.27
C: -0.32 -0.20 -0.10 0.01 4.12 4.13 4.15 4.19
C_2: -0.32 -0.20 -0.10 0.01 4.12 4.13 4.15 4.19
Y_2: -0.32 -0.20 -0.10 0.01 4.12 4.13 4.14 4.19
M_2: -0.28 -0.28 -0.03 -0.03 4.07 4.07 4.26 4.26
D: -0.28 -0.28 -0.03 -0.03 4.07 4.07 4.27 4.27
D_2: -0.28 -0.28 -0.03 -0.03 4.07 4.07 4.27 4.27
A: -0.90 -0.90 -0.67 -0.67 3.95 3.95 5.36 5.36
L_2: -0.91 -0.86 -0.11 -0.05 4.04 4.24 4.32 4.46
V_2: -0.93 -0.85 -0.14 -0.02 4.08 4.24 4.28 4.45
0.5 of the way from Γ to C: -0.70 -0.59 -0.27 -0.18 3.89 4.38 4.52 4.91
0.5 of the way from C_2 to Y_2: -0.32 -0.20 -0.10 0.01 4.12 4.13 4.14 4.19
0.5 of the way from Y_2 to Γ: -0.60 -0.60 -0.26 -0.18 3.91 4.22 4.81 4.82
0.5 of the way from Γ to M_2: -0.64 -0.56 -0.22 -0.21 4.03 4.07 4.73 4.80
0.5 of the way from M_2 to D: -0.28 -0.28 -0.03 -0.03 4.07 4.07 4.26 4.26
0.5 of the way from D_2 to A: -0.68 -0.68 -0.24 -0.24 4.04 4.04 4.88 4.88
0.5 of the way from A to Γ: -0.90 -0.89 -0.70 -0.64 3.95 3.96 5.27 5.32
0.5 of the way from L_2 to Γ: -0.93 -0.91 -0.34 -0.30 3.91 4.20 4.86 5.04
0.5 of the way from Γ to V_2: -0.92 -0.91 -0.36 -0.28 3.92 4.18 4.84 5.07
The density of states per eV and atom, smeared by 0.1 eV, against the energy in eV from the valence top. An orbital's share counts only what lies in the atoms' spheres. Energies with no states are left out. Columns: total, O s, O p, Se p, Ag d.
-6.2: 0.07 0.00 0.03 0.02 0.00
-6.0: 0.87 0.03 0.39 0.19 0.02
-5.8: 1.25 0.05 0.57 0.28 0.02
-5.6: 1.07 0.05 0.50 0.25 0.01
-5.4: 0.62 0.02 0.26 0.15 0.01
-5.2: 0.79 0.02 0.31 0.19 0.01
-5.0: 0.30 0.00 0.11 0.07 0.01
-3.8: 0.04 0.00 0.02 0.00 0.00
-3.6: 0.35 0.00 0.18 0.01 0.03
-3.4: 0.81 0.00 0.41 0.01 0.12
-3.2: 0.65 0.00 0.32 0.01 0.12
-3.0: 0.64 0.00 0.33 0.00 0.11
-2.8: 1.12 0.00 0.60 0.00 0.16
-2.6: 0.79 0.00 0.41 0.00 0.14
-2.4: 0.83 0.00 0.39 0.01 0.20
-2.2: 0.88 0.00 0.41 0.01 0.22
-2.0: 1.25 0.00 0.63 0.01 0.28
-1.8: 0.82 0.00 0.46 0.01 0.13
-1.6: 0.85 0.00 0.41 0.02 0.21
-1.4: 1.35 0.00 0.57 0.04 0.44
-1.2: 1.24 0.00 0.51 0.05 0.39
-1.0: 0.97 0.00 0.39 0.04 0.31
-0.8: 0.35 0.00 0.13 0.01 0.14
-0.6: 0.29 0.00 0.11 0.00 0.12
-0.4: 0.29 0.00 0.10 0.00 0.13
-0.2: 0.36 0.00 0.13 0.01 0.16
0.0: 0.27 0.00 0.10 0.00 0.12
0.2: 0.01 0.00 0.00 0.00 0.01
3.8: 0.10 0.01 0.02 0.01 0.00
4.0: 0.36 0.02 0.06 0.04 0.00
4.2: 0.37 0.02 0.07 0.05 0.00
4.4: 0.57 0.02 0.10 0.09 0.00
4.6: 0.37 0.01 0.07 0.06 0.00
4.8: 0.27 0.01 0.05 0.04 0.00
5.0: 0.36 0.01 0.07 0.06 0.00
5.2: 0.53 0.02 0.11 0.10 0.00
5.4: 0.52 0.01 0.11 0.08 0.00
5.6: 0.43 0.01 0.09 0.07 0.00
5.8: 0.36 0.01 0.08 0.04 0.00
6.0: 0.34 0.01 0.08 0.04 0.00

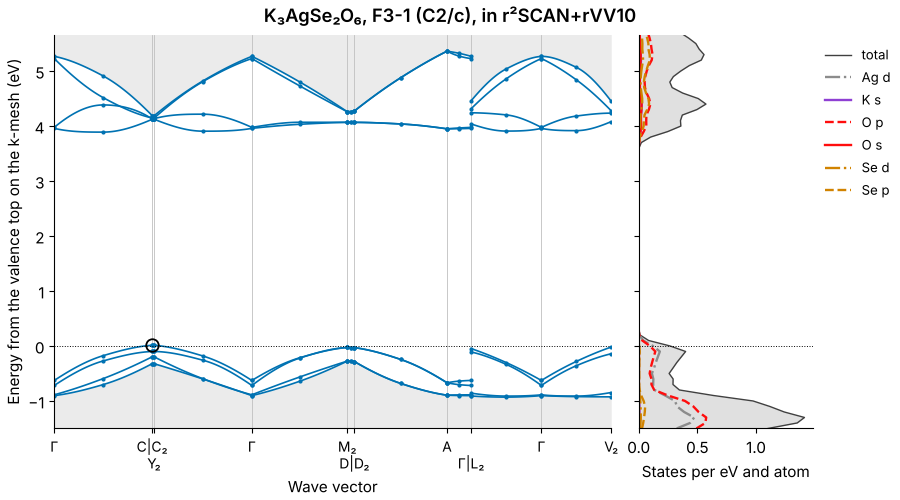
Bands and density of states of F3-1, in its cell of 24 atoms. The gap is 3.83 eV and indirect. The valence top lies at C with most weight on Ag d, and the conduction bottom at k = (0.20, 0.20, 0.50) in the calculated cell's axes with most on O p. Dots are calculated levels and lines join them in order of energy; only 8 bands round the valence top were kept, and any others lie in the grey areas. A ring marks the valence top.

F3-11, an ordering of polymorph F3, has 48 atoms in the cell that was calculated.
Relaxed:
P2; a 7.527, b 7.184, c 15.722, α 90.0, β 103.5, γ 90.0
K 1c 0.500 0.123 0.000
K 2e 0.323 0.118 0.655
K 2e 0.343 0.883 0.178
K 1b 0.000 0.867 0.500
K 1a 0.000 0.115 0.000
K 1a 0.000 0.627 0.000
K 2e 0.822 0.615 0.656
K 2e 0.840 0.386 0.175
Ag 1d 0.500 0.351 0.500
Ag 1c 0.500 0.634 0.000
Ag 1d 0.500 0.878 0.500
Ag 1b 0.000 0.368 0.500
Se 2e 0.820 0.104 0.643
Se 2e 0.827 0.900 0.156
Se 2e 0.330 0.596 0.637
Se 2e 0.335 0.407 0.149
O 2e 0.759 0.857 0.045
O 2e 0.498 0.440 0.355
O 2e 0.490 0.559 0.853
O 2e 0.230 0.150 0.469
O 2e 0.662 0.051 0.172
O 2e 0.642 0.957 0.647
O 2e 0.262 0.363 0.040
O 2e 0.002 0.958 0.345
O 2e 0.991 0.042 0.840
O 2e 0.721 0.639 0.473
O 2e 0.168 0.549 0.170
O 2e 0.147 0.461 0.646
K has 5 or 6 O at 2.53–2.87 Å; Ag has 6 O at 2.36–2.83 Å; Se has 3 O at 1.68–1.74 Å.
By those neighbours, the K polyhedra share corners and edges with one another and form a three-dimensional network; the Ag polyhedra share corners and edges with one another and form isolated groups and sheets; no two Se share an anion. All the bonds between cations and anions together form a three-dimensional network.
Volume 17.22 Å³/atom. Energy +12.9 meV/atom above DFT's lowest, where the learned potential had +12.8 above its own lowest of these.
On the final k-mesh, 3×3×2, the largest force is 0.018 eV/Å.
The gap is 3.58 eV, and the smallest direct one 3.64 eV.
The valence top lies at k = (0.333, 0.000, 0.000) in the calculated cell's axes, and is 54% Ag d and 40% O p. Its inverse masses along x, y and z are 0.10, 0.04 and 0.18 per electron mass.
The conduction bottom lies at k = (0.000, 0.000, 0.500) in the calculated cell's axes, and is 32% O p, 23% Ag s, 13% K s, 12% O s and 9% Se p. Its inverse masses along x, y and z are 0.44, 0.71 and 0.13 per electron mass.
The relaxation and the bands in r²SCAN+rVV10 took 2241 s on 60 CPU cores (Intel(R) Xeon(R) Processor).
In our DFT code, on that code's own k-mesh, r²SCAN without rVV10 gives a gap of 3.63 eV and the hybrid with 33.8% exact exchange 6.67 eV. That share is 1/ε∞, with ε∞ = 2.96 from r²SCAN's linear response for F2-1, since this one's own ε∞ wasn't calculated. Adding the shift gives 6.62 eV.

F3-6, an ordering of polymorph F3, has 48 atoms in the cell that was calculated.
Relaxed:
P2; a 7.565, b 7.228, c 15.497, α 90.0, β 103.2, γ 90.0
K 1a 0.000 0.386 0.000
K 1b 0.000 0.129 0.500
K 2e 0.826 0.116 0.159
K 2e 0.835 0.880 0.664
K 1d 0.500 0.630 0.500
K 1c 0.500 0.383 0.000
K 2e 0.329 0.620 0.164
K 2e 0.331 0.380 0.660
Ag 1b 0.000 0.628 0.500
Ag 1a 0.000 0.865 0.000
Ag 1c 0.500 0.860 0.000
Ag 1d 0.500 0.124 0.500
Se 2e 0.319 0.090 0.141
Se 2e 0.324 0.897 0.647
Se 2e 0.827 0.609 0.153
Se 2e 0.823 0.399 0.646
O 2e 0.250 0.856 0.535
O 2e 0.997 0.462 0.838
O 2e 0.001 0.545 0.359
O 2e 0.743 0.135 0.970
O 2e 0.162 0.043 0.668
O 2e 0.147 0.947 0.154
O 2e 0.746 0.352 0.535
O 2e 0.502 0.944 0.856
O 2e 0.497 0.042 0.355
O 2e 0.231 0.652 0.961
O 2e 0.660 0.544 0.667
O 2e 0.656 0.466 0.166
K has 6 O at 2.56–3.07 Å; Ag has 4 or 6 O at 2.27–2.72 Å; Se has 3 O at 1.69–1.75 Å.
By those neighbours, the K polyhedra share corners and edges with one another and form a three-dimensional network; the Ag polyhedra share corners with one another and form isolated groups and chains; no two Se share an anion. All the bonds between cations and anions together form a three-dimensional network.
Volume 17.19 Å³/atom. Energy +8.1 meV/atom above DFT's lowest, where the learned potential had +8.3 above its own lowest of these.
On the final k-mesh, 3×3×2, the largest force is 0.031 eV/Å.
The gap is 3.49 eV, and direct to within 0.005 eV.
The valence top lies at k = (0.000, 0.000, 0.000) in the calculated cell's axes, and is 54% Ag d and 40% O p. Its inverse masses along x, y and z are 0.16, 0.10 and 0.05 per electron mass.
The conduction bottom lies at k = (0.000, 0.000, 0.500) in the calculated cell's axes, and is 32% O p, 18% Ag s, 15% Se p, 12% K s and 12% O s. Its inverse masses along x, y and z are 0.72, 0.44 and 0.16 per electron mass.
The relaxation and the bands in r²SCAN+rVV10 took 35.77 CPU core-hours.
In our DFT code, on that code's own k-mesh, r²SCAN without rVV10 gives a gap of 3.54 eV and the hybrid with 33.8% exact exchange 6.54 eV. That share is 1/ε∞, with ε∞ = 2.96 from r²SCAN's linear response for F2-1, since this one's own ε∞ wasn't calculated. Adding the shift gives 6.50 eV.

S1045, an ordered state of polymorph S699, has 24 atoms in the cell that was calculated.
Relaxed:
P2/m; a 6.818, b 5.928, c 10.253, α 90.0, β 90.4, γ 90.0
K 2m 0.647 0.000 0.831
K 1c 0.000 0.000 0.500
K 2n 0.355 0.500 0.665
K 1e 0.500 0.500 0.000
Ag 1g 0.500 0.000 0.500
Ag 1b 0.000 0.500 0.000
Se 2m 0.150 0.000 0.830
Se 2n 0.839 0.500 0.663
O 4o 0.249 0.223 0.910
O 4o 0.724 0.724 0.592
O 2n 0.744 0.500 0.815
O 2m 0.278 0.000 0.688
K has 6 or 9 O at 2.53–3.13 Å; Ag has 6 O at 2.43–2.57 Å; Se has 3 O at 1.69–1.70 Å.
By those neighbours, the K polyhedra share corners, edges and faces with one another and form a three-dimensional network; no two Ag share an anion; no two Se share an anion. All the bonds between cations and anions together form a three-dimensional network.
Volume 17.27 Å³/atom. Energy +23.6 meV/atom above DFT's lowest, where the learned potential had +23.5 above its own lowest of these.
On the final k-mesh, 4×4×3, the largest force is 0.014 eV/Å.
The gap is 3.24 eV, and the smallest direct one 3.42 eV.
The valence top lies at Γ, and is 62% Ag d and 36% O p. Its inverse masses along x, y and z are 0.05, 0.85 and 0.01 per electron mass.
The conduction bottom lies at Z, and is 32% Se p, 26% O p, 13% Ag s, 12% O s and 7% Se d. Its inverse masses along x, y and z are 0.64, -0.12 and 0.58 per electron mass.
The relaxation and the bands in r²SCAN+rVV10 took 17.83 CPU core-hours.
In our DFT code, on that code's own k-mesh, r²SCAN without rVV10 gives a gap of 3.29 eV and the hybrid with 33.8% exact exchange 6.38 eV. That share is 1/ε∞, with ε∞ = 2.96 from r²SCAN's linear response for F2-1, since this one's own ε∞ wasn't calculated. Adding the shift gives 6.33 eV.

S1102, an ordered state, has 12 atoms in the cell that was calculated.
Relaxed:
P3; a 5.995, b 5.995, c 6.593, α 90.0, β 90.0, γ 120.0
K 1c 0.667 0.333 0.580
K 1a 0.000 0.000 0.735
K 1a 0.000 0.000 0.216
Ag 1b 0.333 0.667 0.081
Se 1c 0.667 0.333 0.075
Se 1b 0.333 0.667 0.572
O 3d 0.921 0.331 0.961
O 3d 0.261 0.383 0.460
K has 6 O at 2.59–2.95 Å; Ag has 3 O at 2.41 Å; Se has 3 O at 1.70–1.71 Å.
By those neighbours, the K polyhedra share corners, edges and faces with one another and form a three-dimensional network; no two Ag share an anion; no two Se share an anion. All the bonds between cations and anions together form a three-dimensional network.
Volume 17.10 Å³/atom. Energy +27.2 meV/atom above DFT's lowest, where the learned potential had +26.7 above its own lowest of these.
On the final k-mesh, 5×5×4, the largest force is 0.013 eV/Å.
The gap is 4.07 eV, and the smallest direct one 4.24 eV.
The valence top lies at M, and is 59% O p, 24% Ag d, 9% Se p and 4% Se s. Its inverse masses along x, y and z are 0.04, 0.09 and 0.67 per electron mass.
The conduction bottom lies at A, and is 32% Ag s, 20% O p, 15% O s, 15% K s and 11% Se p. Its inverse masses along x, y and z are 0.34, 0.34 and 0.30 per electron mass.
The relaxation and the bands in r²SCAN+rVV10 took 1.44 CPU core-hours.
In our DFT code, on that code's own k-mesh, r²SCAN without rVV10 gives a gap of 4.14 eV and the hybrid with 33.8% exact exchange 6.97 eV. That share is 1/ε∞, with ε∞ = 2.96 from r²SCAN's linear response for F2-1, since this one's own ε∞ wasn't calculated. Adding the shift gives 6.91 eV.

S21, an ordered state, has 24 atoms in the cell that was calculated.
Its relaxation, from the learned potential's structure, with the volume in Å³/atom, the pressure in GPa, the largest force in eV/Å and the energy in meV/atom above the last step's:
17.258 +0.96 0.732 +2.07
16.915 +1.53 0.738 +2.05
17.075 0.00 0.039 +0.14
17.026 -0.12 0.118 +0.42
17.033 -0.02 0.016 0.00
Relaxed:
Pc; a 5.340, b 7.267, c 11.698, α 90.0, β 115.8, γ 90.0
K 2a 0.459 0.205 0.249
K 2a 0.534 0.677 0.251
K 2a 0.172 0.900 0.408
Ag 2a 0.826 0.401 0.086
Se 2a 0.148 0.577 0.923
Se 2a 0.849 0.058 0.581
O 2a 0.333 0.436 0.049
O 2a 0.698 0.945 0.439
O 2a 0.184 0.919 0.106
O 2a 0.831 0.423 0.426
O 2a 0.089 0.439 0.795
O 2a 0.877 0.885 0.687
K has 6 O at 2.59–2.94 Å; Ag has 4 O at 2.28–2.51 Å; Se has 3 O at 1.69–1.73 Å.
By those neighbours, the K polyhedra share corners and edges with one another and form a three-dimensional network; no two Ag share an anion; no two Se share an anion. All the bonds between cations and anions together form a three-dimensional network.

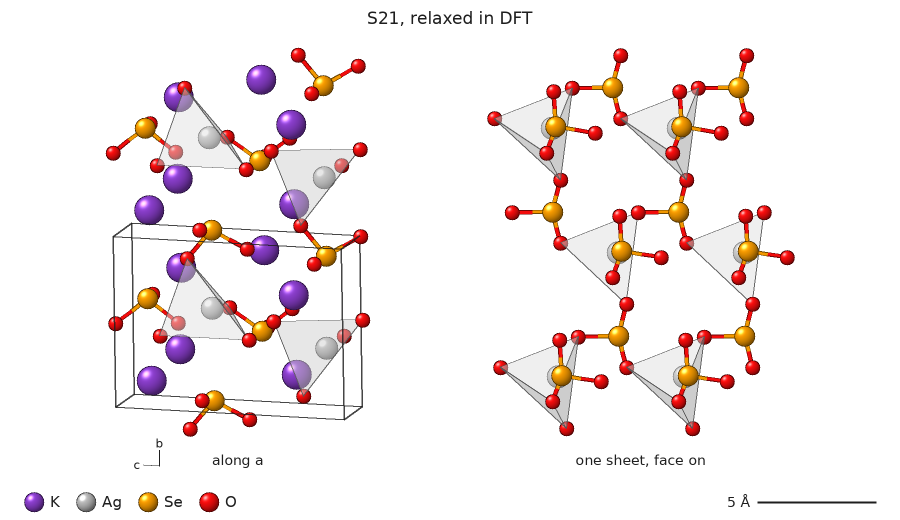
S21, relaxed in DFT, seen along a (left) and as one sheet, face on (right), with its conventional cell outlined. Polyhedra are drawn round Ag, and the bonds of K are left out.

Volume 17.03 Å³/atom. Energy +4.7 meV/atom above DFT's lowest, where the learned potential had +4.5 above its own lowest of these.
On the final k-mesh, 5×3×2, the largest force is 0.015 eV/Å.
The gap is 3.88 eV, and the smallest direct one 4.03 eV.
The valence top lies at Y_2, and is 54% Ag d and 41% O p. Its inverse masses along x, y and z are 0.73, 0.07 and 0.06 per electron mass.
The conduction bottom lies at Z, and is 24% O p, 21% Ag s, 16% K s, 14% O s and 14% Se p. Its inverse masses along x, y and z are 0.18, 0.59 and 0.72 per electron mass.
The relaxation and the bands in r²SCAN+rVV10 took 12.02 CPU core-hours.
In our DFT code, on that code's own k-mesh, r²SCAN without rVV10 gives a gap of 4.06 eV and the hybrid with 33.8% exact exchange 7.13 eV. That share is 1/ε∞, with ε∞ = 2.96 from r²SCAN's linear response for F2-1, since this one's own ε∞ wasn't calculated. Adding the shift gives 6.94 eV.
The bands nearest the valence top, in eV from it:
Γ: -0.61 -0.61 -0.36 -0.29 4.10 4.29 4.93 4.95
Z: -0.85 -0.72 -0.34 -0.23 3.92 4.23 4.94 5.00
D: -0.78 -0.78 -0.28 -0.28 4.09 4.09 4.95 4.95
B: -0.61 -0.61 -0.31 -0.31 4.22 4.22 4.96 4.96
A: -0.61 -0.61 0.02 0.02 4.21 4.21 4.47 4.47
E: -0.55 -0.55 -0.03 -0.03 4.15 4.15 4.50 4.50
C_2: -0.58 -0.51 -0.06 0.01 4.03 4.25 4.34 4.63
Y_2: -0.65 -0.50 0.00 0.04 4.17 4.25 4.46 4.58
0.5 of the way from Γ to Z: -0.70 -0.66 -0.35 -0.26 4.00 4.29 4.89 4.99
0.5 of the way from Z to D: -0.83 -0.74 -0.32 -0.25 3.97 4.19 4.94 4.97
0.5 of the way from D to B: -0.68 -0.68 -0.29 -0.29 4.15 4.15 4.97 4.97
0.5 of the way from B to Γ: -0.61 -0.61 -0.34 -0.30 4.14 4.28 4.93 4.98
0.5 of the way from Γ to A: -0.65 -0.61 -0.20 -0.16 4.17 4.36 4.51 4.73
0.5 of the way from A to E: -0.58 -0.58 0.00 0.00 4.18 4.18 4.49 4.49
0.5 of the way from E to Z: -0.65 -0.62 -0.21 -0.15 3.99 4.21 4.79 4.81
0.5 of the way from Z to C_2: -0.65 -0.59 -0.23 -0.14 3.95 4.27 4.71 4.93
0.5 of the way from C_2 to Y_2: -0.62 -0.50 -0.03 0.03 4.11 4.26 4.36 4.62
0.5 of the way from Y_2 to Γ: -0.64 -0.57 -0.20 -0.15 4.25 4.31 4.48 4.73
The density of states per eV and atom, smeared by 0.1 eV, against the energy in eV from the valence top. An orbital's share counts only what lies in the atoms' spheres. Energies with no states are left out. Columns: total, O p, Se p, Ag d.
-6.2: 0.01 0.01 0.00 0.00
-6.0: 0.32 0.14 0.07 0.01
-5.8: 0.94 0.42 0.21 0.02
-5.6: 1.15 0.52 0.26 0.01
-5.4: 1.15 0.51 0.27 0.01
-5.2: 0.60 0.25 0.14 0.01
-5.0: 0.54 0.21 0.13 0.01
-4.8: 0.29 0.11 0.07 0.00
-4.6: 0.01 0.00 0.00 0.00
-3.6: 0.12 0.06 0.00 0.01
-3.4: 0.61 0.31 0.01 0.07
-3.2: 0.37 0.19 0.00 0.05
-3.0: 1.02 0.53 0.01 0.15
-2.8: 0.76 0.40 0.01 0.12
-2.6: 1.06 0.55 0.00 0.18
-2.4: 0.74 0.36 0.00 0.16
-2.2: 0.75 0.39 0.01 0.14
-2.0: 0.77 0.38 0.01 0.17
-1.8: 1.11 0.56 0.02 0.24
-1.6: 1.13 0.55 0.02 0.28
-1.4: 1.36 0.62 0.02 0.41
-1.2: 0.98 0.41 0.02 0.33
-1.0: 0.82 0.33 0.03 0.27
-0.8: 0.90 0.37 0.04 0.27
-0.6: 0.76 0.31 0.03 0.26
-0.4: 0.23 0.08 0.00 0.11
-0.2: 0.40 0.13 0.01 0.19
0.0: 0.27 0.09 0.00 0.13
0.2: 0.02 0.01 0.00 0.01
3.8: 0.02 0.00 0.00 0.00
4.0: 0.22 0.04 0.02 0.00
4.2: 0.46 0.08 0.05 0.00
4.4: 0.28 0.05 0.04 0.00
4.6: 0.29 0.05 0.05 0.00
4.8: 0.47 0.09 0.08 0.00
5.0: 0.46 0.09 0.08 0.00
5.2: 0.46 0.09 0.08 0.00
5.4: 0.42 0.09 0.07 0.00
5.6: 0.55 0.12 0.08 0.01
5.8: 0.49 0.11 0.07 0.00
6.0: 0.35 0.08 0.04 0.00

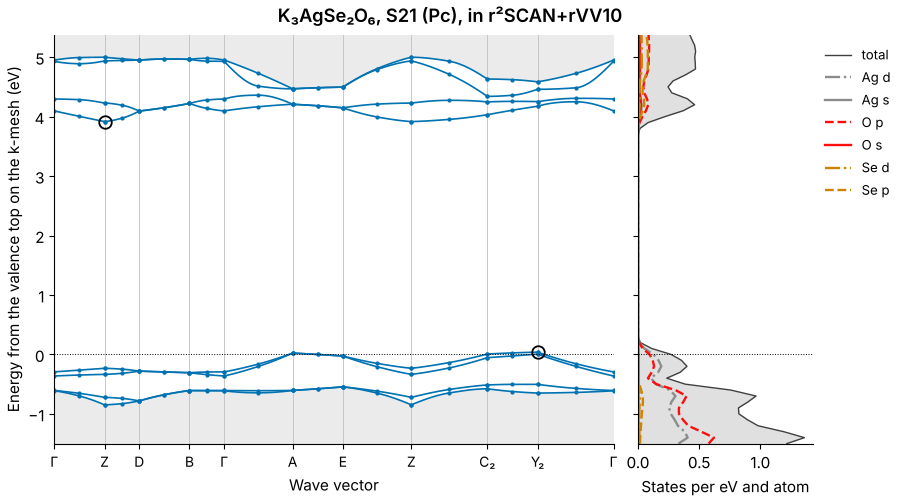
Bands and density of states of S21, in its cell of 24 atoms. The gap is 3.88 eV and indirect. The valence top lies at Y₂ with most weight on Ag d, and the conduction bottom at Z with most on O p. Dots are calculated levels and lines join them in order of energy; only 8 bands round the valence top were kept, and any others lie in the grey areas. Rings mark the band edges.

S22, an ordered state, has 24 atoms in the cell that was calculated.
Its relaxation, from the learned potential's structure, with the volume in Å³/atom, the pressure in GPa, the largest force in eV/Å and the energy in meV/atom above the last step's:
17.534 +0.93 0.731 +2.08
17.186 +1.54 0.745 +2.24
17.392 +0.02 0.049 +0.13
17.333 -0.13 0.145 +0.54
17.364 -0.01 0.027 0.00
Relaxed:
P-1; a 5.408, b 7.047, c 11.031, α 93.7, β 91.8, γ 96.2
K 2i 0.283 0.683 0.916
K 2i 0.751 0.857 0.421
K 2i 0.225 0.564 0.246
Ag 2i 0.262 0.087 0.249
Se 2i 0.261 0.659 0.585
Se 2i 0.194 0.180 0.908
O 2i 0.727 0.669 0.202
O 2i 0.847 0.200 0.302
O 2i 0.241 0.786 0.460
O 2i 0.217 0.329 0.036
O 2i 0.577 0.689 0.622
O 2i 0.127 0.862 0.115
K has 6 O at 2.67–2.90 Å; Ag has 3 O at 2.15–2.54 Å; Se has 3 O at 1.70–1.74 Å.
By those neighbours, the K polyhedra share corners and edges with one another and form a three-dimensional network; no two Ag share an anion; no two Se share an anion. All the bonds between cations and anions together form a three-dimensional network.

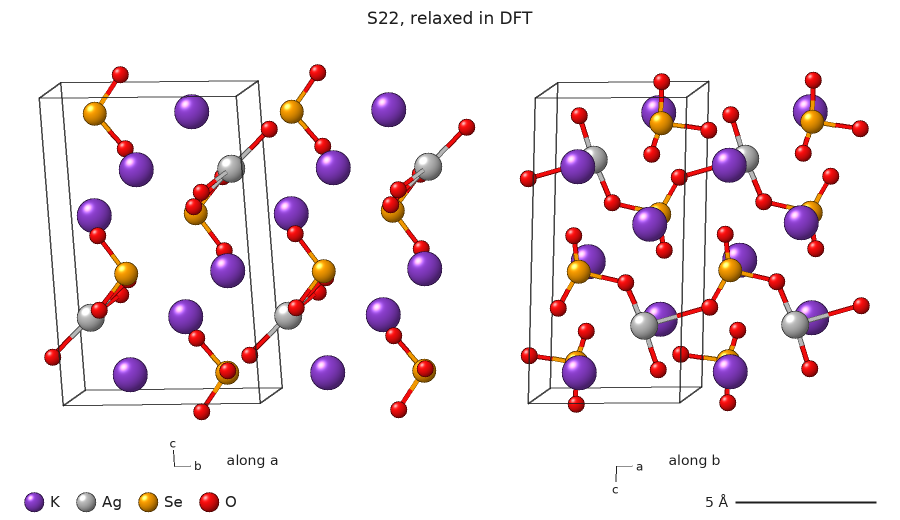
S22, relaxed in DFT, seen along a (left) and along b (right), with its conventional cell outlined. The bonds of K are left out.

Volume 17.36 Å³/atom. Energy +4.5 meV/atom above DFT's lowest, where the learned potential had +4.6 above its own lowest of these.
On the final k-mesh, 4×4×2, the largest force is 0.028 eV/Å.
The gap is 3.64 eV, and the smallest direct one 3.68 eV.
The valence top lies at U_2, and is 44% Ag d, 44% O p and 6% Se p. Its inverse masses along x, y and z are 0.59, 0.23 and 0.21 per electron mass.
The conduction bottom lies at R_2, and is 34% O p, 21% Se p, 9% O s, 9% Ag s and 6% Ag d. Its inverse masses along x, y and z are 1.13, -0.01 and 0.42 per electron mass.
The relaxation and the bands in r²SCAN+rVV10 took 473 s on 60 CPU cores (Intel(R) Xeon(R) Processor).
In our DFT code, on that code's own k-mesh, r²SCAN without rVV10 gives a gap of 3.84 eV and the hybrid with 33.8% exact exchange 6.67 eV. That share is 1/ε∞, with ε∞ = 2.96 from r²SCAN's linear response for F2-1, since this one's own ε∞ wasn't calculated. Adding the shift gives 6.46 eV.
The bands nearest the valence top, in eV from it:
Γ: -1.21 -1.12 -1.06 -0.93 -0.80 -0.78 -0.46 -0.26 3.94 4.18 4.87 4.93 5.01 5.30 5.31 5.70
X: -1.26 -1.17 -0.93 -0.81 -0.71 -0.69 -0.20 -0.10 3.64 3.79 4.47 4.61 4.90 4.91 5.26 5.26
Y: -1.17 -1.06 -1.04 -0.99 -0.85 -0.76 -0.36 -0.34 4.05 4.16 4.94 4.95 4.95 5.10 5.41 5.51
Z: -1.10 -1.00 -0.94 -0.93 -0.83 -0.61 -0.43 -0.42 4.12 4.21 4.88 4.94 5.10 5.13 5.28 5.45
R_2: -1.12 -1.06 -0.94 -0.90 -0.81 -0.63 -0.15 -0.04 3.64 3.84 4.52 4.53 4.85 4.91 5.19 5.22
T_2: -1.09 -1.08 -0.99 -0.89 -0.73 -0.70 -0.45 -0.36 4.06 4.21 4.79 4.91 5.18 5.40 5.44 5.57
U_2: -1.16 -1.10 -0.94 -0.86 -0.84 -0.64 -0.20 0.00 3.75 3.75 4.52 4.56 4.81 4.96 4.97 5.26
V_2: -1.17 -1.05 -0.91 -0.90 -0.79 -0.66 -0.16 -0.12 3.71 3.76 4.45 4.51 4.89 4.92 5.22 5.37
0.5 of the way from Γ to X: -1.19 -1.10 -1.04 -0.91 -0.76 -0.72 -0.28 -0.16 3.79 4.03 4.57 4.91 4.98 5.09 5.13 5.43
0.5 of the way from Y to Γ: -1.21 -1.11 -1.05 -0.94 -0.84 -0.76 -0.42 -0.29 3.99 4.18 4.89 4.95 4.98 5.23 5.33 5.59
0.5 of the way from Γ to Z: -1.15 -1.08 -1.03 -0.93 -0.83 -0.68 -0.44 -0.33 4.00 4.25 4.85 4.91 5.01 5.16 5.40 5.61
0.5 of the way from R_2 to Γ: -1.13 -1.08 -1.03 -0.96 -0.75 -0.71 -0.28 -0.17 3.84 4.09 4.54 4.88 4.96 5.03 5.13 5.32
0.5 of the way from Γ to T_2: -1.13 -1.09 -1.06 -0.89 -0.81 -0.73 -0.43 -0.33 3.97 4.26 4.90 4.93 5.04 5.20 5.40 5.62
0.5 of the way from U_2 to Γ: -1.14 -1.06 -1.03 -0.98 -0.78 -0.65 -0.29 -0.16 3.85 4.05 4.55 4.83 4.98 5.00 5.17 5.31
0.5 of the way from Γ to V_2: -1.14 -1.12 -1.04 -0.90 -0.81 -0.68 -0.27 -0.18 3.81 4.01 4.57 4.87 4.97 5.04 5.18 5.56
The density of states per eV and atom, smeared by 0.1 eV, against the energy in eV from the valence top. An orbital's share counts only what lies in the atoms' spheres. Energies with no states are left out. Columns: total, O p, K s, K d, Se p, Ag d.
-6.2: 0.23 0.10 0.00 0.00 0.05 0.02
-6.0: 0.57 0.25 0.00 0.00 0.12 0.04
-5.8: 0.62 0.28 0.00 0.00 0.14 0.01
-5.6: 1.05 0.47 0.00 0.00 0.24 0.01
-5.4: 0.89 0.40 0.00 0.00 0.20 0.01
-5.2: 0.76 0.32 0.00 0.00 0.18 0.01
-5.0: 0.49 0.19 0.00 0.00 0.12 0.01
-4.8: 0.37 0.15 0.00 0.00 0.09 0.01
-4.6: 0.02 0.01 0.00 0.00 0.01 0.00
-3.8: 0.15 0.07 0.00 0.00 0.01 0.03
-3.6: 0.54 0.24 0.00 0.00 0.02 0.12
-3.4: 0.16 0.07 0.00 0.00 0.01 0.04
-3.2: 0.40 0.16 0.01 0.00 0.00 0.12
-3.0: 0.78 0.36 0.01 0.00 0.01 0.17
-2.8: 0.87 0.48 0.01 0.00 0.01 0.10
-2.6: 0.81 0.42 0.01 0.00 0.00 0.14
-2.4: 0.97 0.36 0.01 0.00 0.01 0.35
-2.2: 1.40 0.50 0.01 0.01 0.01 0.54
-2.0: 1.12 0.46 0.01 0.01 0.01 0.36
-1.8: 0.83 0.37 0.00 0.00 0.01 0.24
-1.6: 1.19 0.61 0.01 0.01 0.01 0.28
-1.4: 1.09 0.63 0.01 0.01 0.01 0.17
-1.2: 1.03 0.58 0.01 0.01 0.02 0.17
-1.0: 0.92 0.49 0.01 0.00 0.04 0.15
-0.8: 0.76 0.39 0.00 0.00 0.05 0.12
-0.6: 0.32 0.17 0.00 0.00 0.02 0.05
-0.4: 0.24 0.08 0.00 0.00 0.01 0.09
-0.2: 0.45 0.16 0.00 0.00 0.01 0.17
0.0: 0.12 0.04 0.00 0.00 0.00 0.05
3.6: 0.09 0.02 0.00 0.00 0.01 0.00
3.8: 0.29 0.05 0.01 0.01 0.03 0.01
4.0: 0.24 0.04 0.01 0.00 0.02 0.01
4.2: 0.19 0.03 0.01 0.00 0.02 0.01
4.4: 0.15 0.03 0.00 0.00 0.02 0.00
4.6: 0.28 0.06 0.01 0.01 0.04 0.00
4.8: 0.44 0.08 0.02 0.01 0.07 0.00
5.0: 0.72 0.14 0.02 0.02 0.12 0.01
5.2: 0.45 0.09 0.01 0.01 0.08 0.00
5.4: 0.32 0.06 0.01 0.01 0.05 0.00
5.6: 0.27 0.05 0.01 0.01 0.04 0.00
5.8: 0.35 0.07 0.01 0.02 0.05 0.00
6.0: 0.46 0.09 0.02 0.02 0.07 0.00
6.2: 0.40 0.08 0.02 0.02 0.05 0.00
6.4: 0.43 0.08 0.02 0.03 0.05 0.00
6.6: 0.35 0.07 0.01 0.03 0.04 0.00
6.8: 0.37 0.08 0.02 0.04 0.03 0.00
7.0: 0.36 0.07 0.02 0.04 0.03 0.00
7.2: 0.36 0.06 0.03 0.05 0.02 0.00
7.4: 0.45 0.07 0.04 0.08 0.02 0.00
7.6: 0.43 0.06 0.03 0.09 0.02 0.00
7.8: 0.37 0.04 0.04 0.09 0.02 0.00
8.0: 0.44 0.05 0.05 0.11 0.02 0.00
8.2: 0.61 0.07 0.07 0.16 0.03 0.00
8.4: 0.56 0.06 0.05 0.16 0.03 0.00
8.6: 0.51 0.05 0.04 0.15 0.03 0.00
8.8: 0.59 0.05 0.04 0.19 0.03 0.00
9.0: 0.58 0.05 0.04 0.20 0.03 0.00
9.2: 0.55 0.04 0.04 0.19 0.03 0.00
9.4: 0.66 0.05 0.05 0.23 0.04 0.00
9.6: 0.65 0.05 0.04 0.24 0.04 0.00
9.8: 0.59 0.04 0.03 0.23 0.03 0.00
10.0: 0.61 0.04 0.03 0.25 0.03 0.00
10.2: 0.68 0.04 0.04 0.29 0.04 0.00
10.4: 0.69 0.04 0.03 0.32 0.03 0.00

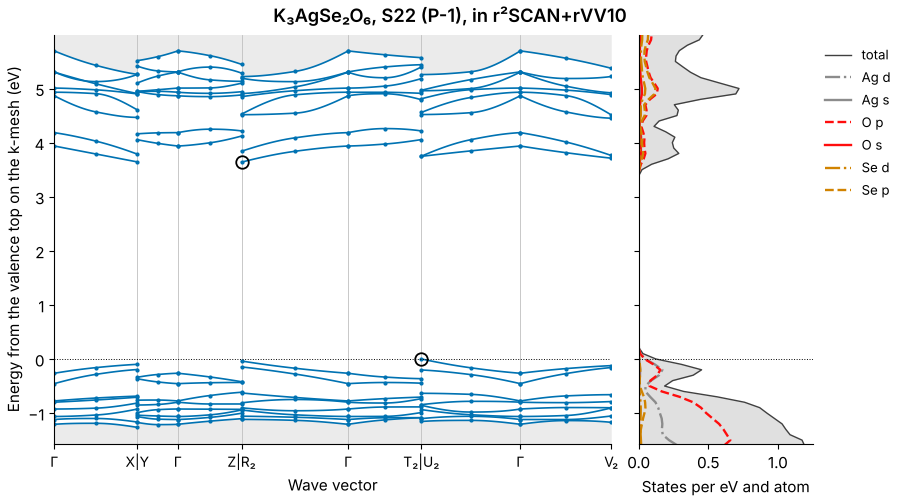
Bands and density of states of S22, in its cell of 24 atoms. The gap is 3.64 eV and indirect. The valence top lies at U₂ with most weight on Ag d, and the conduction bottom at R₂ with most on O p. Dots are calculated levels and lines join them in order of energy; only 16 bands round the valence top were kept, and any others lie in the grey areas. Rings mark the band edges.

S25, an ordered state, has 24 atoms in the cell that was calculated.
Its relaxation, from the learned potential's structure, with the volume in Å³/atom, the pressure in GPa, the largest force in eV/Å and the energy in meV/atom above the last step's:
17.419 +0.96 0.721 +2.17
17.073 +1.55 0.741 +2.35
17.264 0.00 0.101 +0.21
17.178 -0.04 0.128 +0.32
17.232 -0.01 0.017 -0.06
17.178 +0.07 0.025 0.00
Relaxed:
P-1; a 5.339, b 7.071, c 10.957, α 86.7, β 87.1, γ 88.7
K 2i 0.246 0.925 0.246
K 2i 0.764 0.171 0.088
K 2i 0.248 0.356 0.579
Ag 2i 0.699 0.594 0.757
Se 2i 0.719 0.672 0.087
Se 2i 0.755 0.164 0.412
O 2i 0.884 0.315 0.300
O 2i 0.225 0.180 0.802
O 2i 0.444 0.180 0.378
O 2i 0.400 0.639 0.110
O 2i 0.239 0.711 0.460
O 2i 0.732 0.821 0.959
K has 6 O at 2.65–2.93 Å; Ag has 3 O at 2.19–2.37 Å; Se has 3 O at 1.70–1.73 Å.
By those neighbours, the K polyhedra share corners and edges with one another and form a three-dimensional network; no two Ag share an anion; no two Se share an anion. All the bonds between cations and anions together form a three-dimensional network.

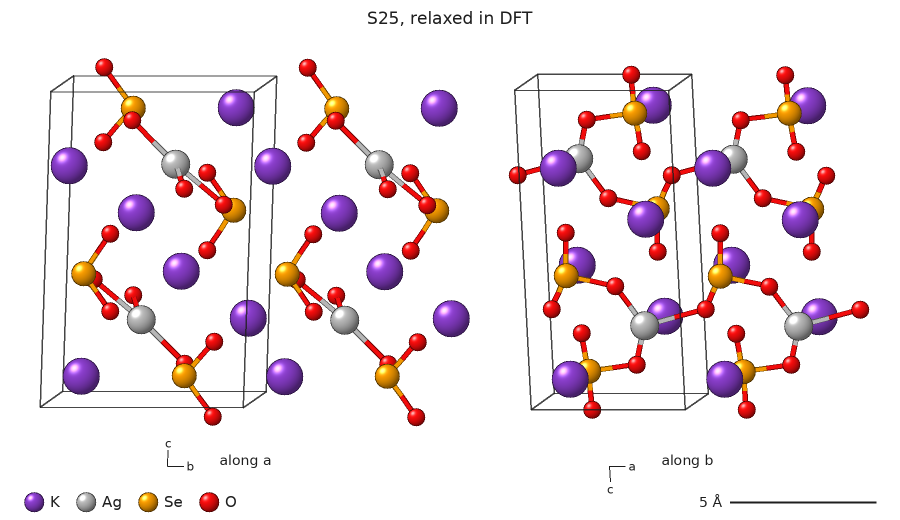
S25, relaxed in DFT, seen along a (left) and along b (right), with its conventional cell outlined. The bonds of K are left out.

Volume 17.18 Å³/atom. Energy +5.7 meV/atom above DFT's lowest, where the learned potential had +4.9 above its own lowest of these.
On the final k-mesh, 5×4×2, the largest force is 0.025 eV/Å.
The gap is 3.96 eV, and the smallest direct one 4.04 eV.
The valence top lies at V, and is 46% O p, 43% Ag d and 6% Se p. Its inverse masses along x, y and z are 0.24, 0.09 and 0.05 per electron mass.
The conduction bottom lies at 0.5 of the way from Y to Γ, and is 34% O p, 21% Se p, 13% Ag s, 11% O s and 5% K s. Its inverse masses along x, y and z are 0.77, 0.65 and 0.70 per electron mass.
The relaxation and the bands in r²SCAN+rVV10 took 600 s on 60 CPU cores (Intel(R) Xeon(R) Processor).
In our DFT code, on that code's own k-mesh, r²SCAN without rVV10 gives a gap of 4.04 eV and the hybrid with 33.8% exact exchange 6.92 eV. That share is 1/ε∞, with ε∞ = 2.96 from r²SCAN's linear response for F2-1, since this one's own ε∞ wasn't calculated. Adding the shift gives 6.84 eV.
The bands nearest the valence top, in eV from it:
Γ: -0.76 -0.74 -0.65 -0.53 -0.51 -0.23 -0.22 -0.17 4.21 4.32 5.19 5.24 5.42 5.62 5.66 5.93
X: -0.78 -0.70 -0.59 -0.51 -0.39 -0.34 -0.22 -0.19 4.37 4.37 5.13 5.33 5.41 5.53 5.54 5.69
Y: -0.81 -0.67 -0.62 -0.52 -0.38 -0.15 -0.05 -0.05 4.02 4.17 4.72 4.75 5.12 5.46 5.63 5.63
Z: -0.76 -0.73 -0.62 -0.50 -0.41 -0.35 -0.22 -0.17 4.29 4.30 5.29 5.31 5.32 5.47 5.63 5.87
R: -0.77 -0.73 -0.59 -0.41 -0.38 -0.25 -0.09 0.01 4.10 4.14 4.75 4.78 5.07 5.46 5.53 5.61
T: -0.74 -0.73 -0.60 -0.56 -0.25 -0.25 -0.06 -0.04 4.08 4.16 4.68 4.71 5.04 5.28 5.66 5.73
U: -0.77 -0.74 -0.57 -0.46 -0.44 -0.35 -0.22 -0.17 4.34 4.36 5.07 5.37 5.46 5.65 5.77 5.77
V: -0.80 -0.68 -0.63 -0.45 -0.33 -0.29 -0.09 0.01 4.11 4.22 4.70 4.83 4.94 5.21 5.49 5.83
0.5 of the way from Γ to X: -0.77 -0.73 -0.57 -0.53 -0.48 -0.27 -0.22 -0.19 4.25 4.40 5.15 5.17 5.43 5.61 5.70 5.84
0.5 of the way from Y to Γ: -0.79 -0.70 -0.58 -0.52 -0.38 -0.20 -0.13 -0.12 3.97 4.41 4.86 5.12 5.26 5.50 5.71 5.76
0.5 of the way from Γ to Z: -0.76 -0.73 -0.63 -0.52 -0.47 -0.28 -0.22 -0.17 4.24 4.32 5.24 5.27 5.37 5.53 5.65 5.96
0.5 of the way from R to Γ: -0.74 -0.71 -0.59 -0.50 -0.31 -0.21 -0.19 -0.11 4.09 4.41 4.89 5.12 5.17 5.49 5.64 5.72
0.5 of the way from Γ to T: -0.78 -0.70 -0.60 -0.51 -0.33 -0.21 -0.15 -0.14 4.03 4.37 4.88 5.09 5.21 5.38 5.77 5.87
0.5 of the way from U to Γ: -0.78 -0.75 -0.60 -0.49 -0.45 -0.29 -0.24 -0.18 4.25 4.39 5.21 5.26 5.43 5.59 5.69 5.75
0.5 of the way from Γ to V: -0.79 -0.72 -0.56 -0.45 -0.37 -0.22 -0.15 -0.10 4.14 4.35 4.97 5.01 5.18 5.48 5.65 5.73
The density of states per eV and atom, smeared by 0.1 eV, against the energy in eV from the valence top. An orbital's share counts only what lies in the atoms' spheres. Energies with no states are left out. Columns: total, O p, K s, K d, Se p, Ag d.
-5.8: 0.14 0.06 0.00 0.00 0.03 0.01
-5.6: 0.74 0.33 0.00 0.00 0.16 0.03
-5.4: 1.02 0.46 0.00 0.00 0.23 0.02
-5.2: 1.12 0.51 0.00 0.00 0.25 0.02
-5.0: 0.90 0.38 0.00 0.00 0.21 0.01
-4.8: 0.57 0.22 0.00 0.00 0.14 0.01
-4.6: 0.45 0.18 0.00 0.00 0.11 0.01
-4.4: 0.07 0.03 0.00 0.00 0.02 0.00
-3.2: 0.12 0.06 0.00 0.00 0.00 0.02
-3.0: 0.89 0.43 0.01 0.00 0.02 0.17
-2.8: 0.81 0.39 0.01 0.00 0.01 0.17
-2.6: 0.66 0.31 0.01 0.00 0.00 0.14
-2.4: 1.02 0.51 0.01 0.01 0.01 0.19
-2.2: 0.86 0.40 0.01 0.00 0.01 0.21
-2.0: 0.89 0.38 0.01 0.00 0.01 0.27
-1.8: 1.10 0.50 0.01 0.01 0.01 0.30
-1.6: 1.06 0.49 0.01 0.01 0.00 0.28
-1.4: 0.76 0.40 0.00 0.01 0.00 0.16
-1.2: 0.88 0.45 0.00 0.01 0.01 0.20
-1.0: 1.22 0.60 0.01 0.01 0.02 0.30
-0.8: 1.16 0.58 0.01 0.01 0.04 0.27
-0.6: 0.79 0.38 0.00 0.00 0.03 0.18
-0.4: 0.76 0.31 0.00 0.00 0.03 0.23
-0.2: 0.84 0.35 0.00 0.00 0.03 0.28
0.0: 0.33 0.13 0.00 0.00 0.01 0.12
0.2: 0.01 0.01 0.00 0.00 0.00 0.01
3.8: 0.01 0.00 0.00 0.00 0.00 0.00
4.0: 0.19 0.03 0.00 0.00 0.02 0.00
4.2: 0.38 0.06 0.01 0.01 0.04 0.01
4.4: 0.24 0.04 0.01 0.00 0.02 0.01
4.6: 0.12 0.02 0.00 0.00 0.02 0.00
4.8: 0.19 0.04 0.00 0.01 0.03 0.00
5.0: 0.33 0.06 0.01 0.01 0.06 0.00
5.2: 0.46 0.09 0.02 0.02 0.08 0.00
5.4: 0.47 0.09 0.01 0.02 0.08 0.00
5.6: 0.51 0.10 0.02 0.02 0.08 0.00
5.8: 0.48 0.10 0.01 0.02 0.08 0.00
6.0: 0.42 0.08 0.01 0.02 0.06 0.01
6.2: 0.32 0.07 0.01 0.01 0.05 0.00
6.4: 0.31 0.06 0.01 0.02 0.04 0.00
6.6: 0.31 0.06 0.02 0.02 0.04 0.00
6.8: 0.32 0.07 0.02 0.02 0.04 0.00
7.0: 0.41 0.09 0.02 0.04 0.05 0.00
7.2: 0.39 0.08 0.02 0.04 0.04 0.00
7.4: 0.39 0.07 0.02 0.05 0.03 0.00
7.6: 0.43 0.07 0.03 0.07 0.03 0.00
7.8: 0.49 0.06 0.04 0.10 0.03 0.00
8.0: 0.44 0.05 0.04 0.09 0.02 0.00
8.2: 0.43 0.05 0.04 0.10 0.02 0.00
8.4: 0.61 0.06 0.07 0.16 0.02 0.00
8.6: 0.54 0.06 0.05 0.15 0.02 0.00
8.8: 0.54 0.05 0.04 0.17 0.02 0.00
9.0: 0.50 0.05 0.03 0.16 0.03 0.00
9.2: 0.57 0.05 0.04 0.18 0.03 0.00
9.4: 0.54 0.04 0.04 0.18 0.03 0.00

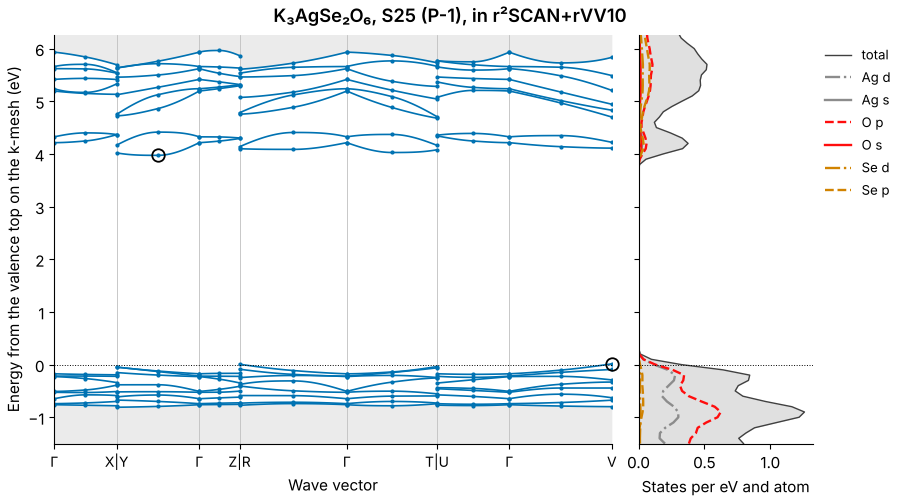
Bands and density of states of S25, in its cell of 24 atoms. The gap is 3.96 eV and indirect. The valence top lies at V with most weight on O p, and the conduction bottom between Y and Γ with most on O p. Dots are calculated levels and lines join them in order of energy; only 16 bands round the valence top were kept, and any others lie in the grey areas. Rings mark the band edges.

S28, an ordered state, has 36 atoms in the cell that was calculated.
Its relaxation, from the learned potential's structure, with the volume in Å³/atom, the pressure in GPa, the largest force in eV/Å and the energy in meV/atom above the last step's:
17.866 +0.93 0.781 +2.21
17.511 +1.57 0.796 +2.38
17.783 -0.09 0.121 +0.50
17.667 -0.18 0.280 +0.91
17.713 +0.04 0.079 +0.24
17.713 -0.01 0.125 +0.40
17.717 +0.02 0.066 +0.06
17.719 -0.01 0.050 +0.09
17.713 -0.03 0.020 0.00
Relaxed:
P1; a 6.046, b 6.833, c 15.679, α 91.8, β 99.9, γ 90.8
K 0.008 0.662 0.997
K 0.337 0.733 0.668
K 0.336 0.228 0.686
K 0.235 0.354 0.440
K 0.787 0.093 0.557
K 0.696 0.713 0.336
K 0.687 0.208 0.336
K 0.576 0.339 0.120
K 0.111 0.067 0.198
Ag 0.736 0.159 0.924
Ag 0.871 0.350 0.775
Ag 0.247 0.105 0.923
Se 0.887 0.861 0.771
Se 0.444 0.565 0.885
Se 0.235 0.876 0.447
Se 0.785 0.563 0.567
Se 0.558 0.859 0.102
Se 0.141 0.548 0.222
O 0.142 0.974 0.777
O 0.711 0.026 0.717
O 0.843 0.890 0.875
O 0.626 0.442 0.960
O 0.538 0.510 0.792
O 0.204 0.422 0.877
O 0.477 0.974 0.424
O 0.036 0.985 0.376
O 0.213 0.991 0.543
O 0.983 0.450 0.640
O 0.823 0.459 0.471
O 0.541 0.456 0.583
O 0.766 0.974 0.062
O 0.315 0.960 0.049
O 0.576 0.966 0.202
O 0.364 0.446 0.285
O 0.139 0.433 0.125
O 0.919 0.440 0.257
K has 6 to 8 O at 2.58–3.31 Å; Ag has 3 or 4 O at 2.12–2.52 Å; Se has 3 O at 1.69–1.72 Å.
By those neighbours, the K polyhedra share corners, edges and faces with one another and form sheets; the Ag polyhedra share corners with one another and form isolated groups; no two Se share an anion. All the bonds between cations and anions together form a three-dimensional network.

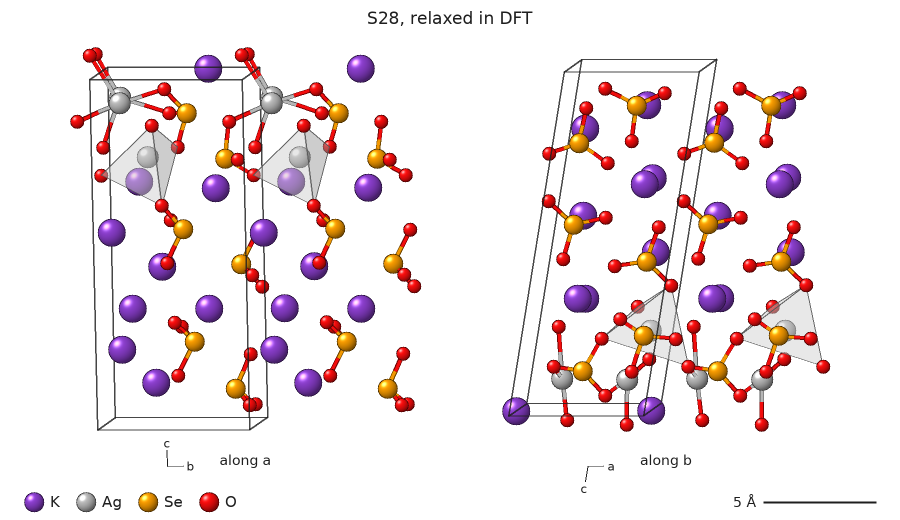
S28, relaxed in DFT, seen along a (left) and along b (right), with its conventional cell outlined. Polyhedra are drawn round Ag where four to nine neighbours enclose it, and the bonds of K are left out.

Volume 17.71 Å³/atom. Energy +3.6 meV/atom above DFT's lowest, where the learned potential had +5.0 above its own lowest of these.
On the final k-mesh, 4×4×2, the largest force is 0.022 eV/Å.
The gap is 3.27 eV, and direct to within 0.005 eV.
The valence top lies at k = (0.000, 0.500, 0.500) in the calculated cell's axes, and is 54% Ag d, 37% O p and 4% Se p. Its inverse masses along x, y and z are 0.14, 0.38 and 0.04 per electron mass.
The conduction bottom lies at k = (0.000, 0.500, 0.000) in the calculated cell's axes, and is 35% O p, 19% Ag d, 18% Ag s, 11% O s and 8% Se p. Its inverse masses along x, y and z are 0.62, 0.69 and 0.06 per electron mass.
The relaxation and the bands in r²SCAN+rVV10 took 2004 s on 60 CPU cores (Intel(R) Xeon(R) Processor).
In our DFT code, on that code's own k-mesh, r²SCAN without rVV10 gives a gap of 3.38 eV and the hybrid with 33.8% exact exchange 6.20 eV. That share is 1/ε∞, with ε∞ = 2.96 from r²SCAN's linear response for F2-1, since this one's own ε∞ wasn't calculated. Adding the shift gives 6.09 eV.
The density of states per eV and atom, smeared by 0.1 eV, against the energy in eV from the valence top. An orbital's share counts only what lies in the atoms' spheres. Energies with no states are left out. Columns: total, O p, K s, K d, Se p, Ag d.
-6.6: 0.01 0.00 0.00 0.00 0.00 0.00
-6.4: 0.17 0.08 0.00 0.00 0.03 0.01
-6.2: 0.13 0.06 0.00 0.00 0.03 0.01
-6.0: 0.37 0.17 0.00 0.00 0.08 0.01
-5.8: 0.40 0.18 0.00 0.00 0.09 0.01
-5.6: 0.51 0.22 0.00 0.00 0.11 0.01
-5.4: 0.63 0.28 0.00 0.00 0.14 0.01
-5.2: 1.01 0.46 0.01 0.00 0.24 0.01
-5.0: 0.88 0.39 0.00 0.00 0.21 0.00
-4.8: 0.55 0.22 0.00 0.00 0.14 0.00
-4.6: 0.31 0.12 0.00 0.00 0.08 0.00
-4.4: 0.03 0.01 0.00 0.00 0.01 0.00
-4.0: 0.01 0.00 0.00 0.00 0.00 0.00
-3.8: 0.27 0.12 0.00 0.00 0.00 0.06
-3.6: 0.37 0.16 0.00 0.00 0.01 0.08
-3.4: 0.35 0.15 0.00 0.00 0.00 0.09
-3.2: 0.39 0.17 0.00 0.00 0.00 0.10
-3.0: 0.43 0.16 0.00 0.00 0.00 0.15
-2.8: 0.49 0.18 0.00 0.00 0.00 0.16
-2.6: 0.76 0.29 0.01 0.00 0.01 0.25
-2.4: 1.07 0.50 0.01 0.01 0.01 0.24
-2.2: 1.21 0.64 0.01 0.01 0.01 0.20
-2.0: 0.76 0.30 0.00 0.00 0.01 0.26
-1.8: 0.86 0.33 0.01 0.00 0.01 0.32
-1.6: 1.06 0.52 0.01 0.01 0.01 0.26
-1.4: 1.36 0.75 0.01 0.01 0.01 0.25
-1.2: 1.10 0.58 0.00 0.01 0.01 0.25
-1.0: 0.91 0.49 0.00 0.01 0.01 0.19
-0.8: 0.97 0.53 0.01 0.01 0.03 0.17
-0.6: 0.85 0.40 0.01 0.00 0.05 0.17
-0.4: 0.45 0.20 0.00 0.00 0.02 0.11
-0.2: 0.26 0.09 0.00 0.00 0.01 0.11
0.0: 0.22 0.08 0.00 0.00 0.01 0.10
0.2: 0.01 0.00 0.00 0.00 0.00 0.01
3.2: 0.03 0.01 0.00 0.00 0.00 0.00
3.4: 0.18 0.03 0.00 0.00 0.01 0.01
3.6: 0.07 0.01 0.00 0.00 0.00 0.00
3.8: 0.07 0.01 0.00 0.00 0.01 0.00
4.0: 0.14 0.02 0.00 0.00 0.01 0.00
4.2: 0.19 0.03 0.00 0.00 0.02 0.00
4.4: 0.23 0.04 0.01 0.00 0.03 0.00
4.6: 0.39 0.08 0.01 0.01 0.05 0.00
4.8: 0.44 0.10 0.01 0.01 0.06 0.00
5.0: 0.38 0.08 0.01 0.01 0.05 0.00
5.2: 0.31 0.06 0.01 0.01 0.04 0.00
5.4: 0.37 0.07 0.02 0.01 0.05 0.00
5.6: 0.35 0.07 0.01 0.01 0.05 0.00
5.8: 0.32 0.06 0.01 0.01 0.05 0.00
6.0: 0.36 0.07 0.02 0.02 0.06 0.00
6.2: 0.37 0.07 0.02 0.02 0.06 0.00
6.4: 0.43 0.09 0.02 0.03 0.06 0.00
6.6: 0.48 0.10 0.02 0.04 0.06 0.00
6.8: 0.36 0.07 0.02 0.03 0.04 0.00
7.0: 0.35 0.07 0.02 0.02 0.04 0.00
7.2: 0.25 0.04 0.03 0.02 0.03 0.00
7.4: 0.28 0.04 0.04 0.04 0.02 0.00
7.6: 0.29 0.03 0.04 0.05 0.02 0.00
7.8: 0.43 0.04 0.06 0.09 0.02 0.00
8.0: 0.52 0.05 0.05 0.14 0.02 0.00
8.2: 0.63 0.05 0.05 0.19 0.03 0.00
8.4: 0.67 0.05 0.05 0.21 0.03 0.00
8.6: 0.64 0.05 0.04 0.19 0.04 0.00
8.8: 0.67 0.06 0.04 0.20 0.04 0.00
9.0: 0.66 0.06 0.04 0.20 0.04 0.00
9.2: 0.66 0.06 0.05 0.21 0.04 0.00
9.4: 0.66 0.06 0.04 0.22 0.04 0.00
9.6: 0.66 0.06 0.04 0.23 0.04 0.00
9.8: 0.61 0.05 0.03 0.22 0.04 0.00
10.0: 0.58 0.05 0.03 0.22 0.03 0.00

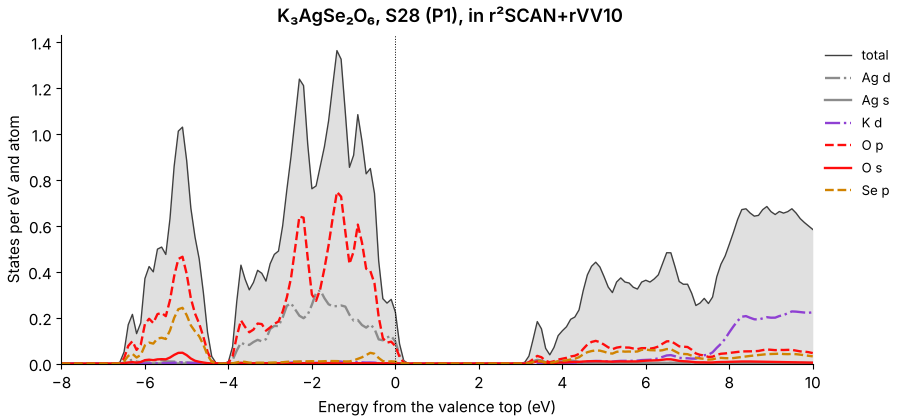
Density of states of S28, smeared by 0.1 eV. The gap on the k-mesh is 3.27 eV. The valence top has most weight on Ag d, and the conduction bottom on O p. No bands along a path were calculated for this cell of 36 atoms.

S36, an ordered state, has 24 atoms in the cell that was calculated.
Its relaxation, from the learned potential's structure, with the volume in Å³/atom, the pressure in GPa, the largest force in eV/Å and the energy in meV/atom above the last step's:
17.387 +0.95 0.737 +2.03
17.042 +1.54 0.752 +2.07
17.222 -0.01 0.043 +0.22
17.097 -0.20 0.220 +0.98
17.165 +0.06 0.023 0.00
Relaxed:
P21; a 5.351, b 10.566, c 7.302, α 90.0, β 93.7, γ 90.0
K 2a 0.757 0.248 0.826
K 2a 0.756 0.252 0.298
K 2a 0.261 0.093 0.598
Ag 2a 0.254 0.412 0.097
Se 2a 0.235 0.077 0.074
Se 2a 0.766 0.919 0.443
O 2a 0.084 0.574 0.924
O 2a 0.075 0.894 0.422
O 2a 0.244 0.561 0.445
O 2a 0.712 0.451 0.065
O 2a 0.294 0.314 0.385
O 2a 0.716 0.705 0.064
K has 6 O at 2.59–2.98 Å; Ag has 4 O at 2.28–2.51 Å; Se has 3 O at 1.69–1.73 Å.
By those neighbours, the K polyhedra share corners and edges with one another and form a three-dimensional network; no two Ag share an anion; no two Se share an anion. All the bonds between cations and anions together form a three-dimensional network.

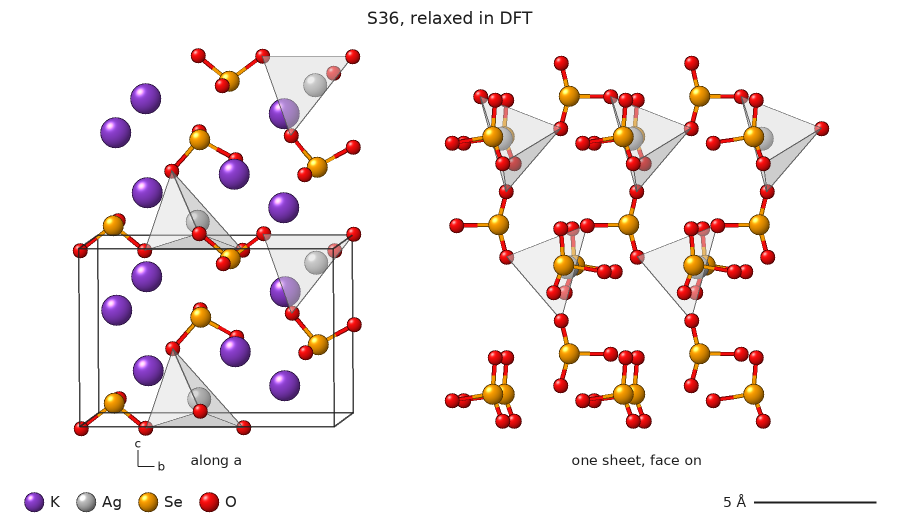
S36, relaxed in DFT, seen along a (left) and as one sheet, face on (right), with its conventional cell outlined. Polyhedra are drawn round Ag, and the bonds of K are left out.

Volume 17.17 Å³/atom. Energy +6.6 meV/atom above DFT's lowest, where the learned potential had +5.7 above its own lowest of these.
On the final k-mesh, 5×3×2, the largest force is 0.021 eV/Å.
The gap is 3.92 eV, and the smallest direct one 4.13 eV.
The valence top lies at Y_2, and is 53% Ag d and 42% O p. Its inverse masses along x, y and z are 0.68, 0.01 and 0.16 per electron mass.
The conduction bottom lies at B, and is 28% O p, 18% Ag s, 16% Se p, 13% O s and 12% K s. Its inverse masses along x, y and z are -0.06, 0.66 and 0.46 per electron mass.
The relaxation and the bands in r²SCAN+rVV10 took 724 s on 60 CPU cores (AMD EPYC).
In our DFT code, on that code's own k-mesh, r²SCAN without rVV10 gives a gap of 4.09 eV and the hybrid with 33.8% exact exchange 7.16 eV. That share is 1/ε∞, with ε∞ = 2.96 from r²SCAN's linear response for F2-1, since this one's own ε∞ wasn't calculated. Adding the shift gives 6.99 eV.
The bands nearest the valence top, in eV from it:
Γ: -0.99 -0.99 -0.91 -0.83 -0.52 -0.49 -0.33 -0.26 4.09 4.35 4.97 4.97 5.06 5.34 5.62 5.79
Z: -1.00 -1.00 -0.87 -0.87 -0.50 -0.50 -0.27 -0.27 4.24 4.24 5.00 5.00 5.15 5.15 5.66 5.66
D: -1.00 -1.00 -0.85 -0.85 -0.65 -0.65 -0.28 -0.28 4.12 4.12 5.00 5.00 5.30 5.30 5.64 5.64
B: -1.01 -0.99 -0.87 -0.83 -0.73 -0.59 -0.32 -0.23 3.95 4.27 5.02 5.05 5.18 5.39 5.55 5.59
A: -0.94 -0.83 -0.73 -0.69 -0.40 -0.39 -0.04 -0.02 4.13 4.22 4.47 4.66 4.74 4.87 5.28 5.34
E: -0.85 -0.85 -0.70 -0.70 -0.41 -0.41 -0.03 -0.03 4.17 4.17 4.55 4.55 4.86 4.86 5.20 5.20
C_2: -0.79 -0.79 -0.61 -0.61 -0.46 -0.46 0.03 0.03 4.29 4.29 4.49 4.49 4.67 4.67 5.50 5.50
Y_2: -0.94 -0.70 -0.66 -0.62 -0.49 -0.45 0.02 0.04 4.17 4.36 4.45 4.51 4.77 4.84 5.32 5.38
0.5 of the way from Γ to Z: -1.00 -0.99 -0.90 -0.84 -0.52 -0.49 -0.30 -0.26 4.13 4.32 4.98 4.99 5.08 5.27 5.62 5.74
0.5 of the way from Z to D: -1.00 -1.00 -0.86 -0.86 -0.57 -0.57 -0.27 -0.27 4.17 4.17 5.03 5.03 5.22 5.22 5.61 5.61
0.5 of the way from D to B: -1.01 -0.98 -0.86 -0.84 -0.70 -0.61 -0.30 -0.24 4.01 4.23 5.02 5.02 5.21 5.38 5.58 5.64
0.5 of the way from B to Γ: -1.02 -0.97 -0.90 -0.83 -0.60 -0.54 -0.32 -0.24 4.02 4.33 4.95 5.02 5.08 5.38 5.58 5.74
0.5 of the way from Γ to A: -1.02 -0.86 -0.73 -0.62 -0.49 -0.45 -0.23 -0.16 4.06 4.27 4.68 4.85 5.14 5.24 5.35 5.52
0.5 of the way from A to E: -0.89 -0.83 -0.72 -0.69 -0.41 -0.40 -0.04 -0.02 4.14 4.21 4.49 4.63 4.77 4.90 5.23 5.26
0.5 of the way from E to Z: -0.89 -0.89 -0.69 -0.69 -0.47 -0.47 -0.18 -0.18 4.14 4.14 4.82 4.82 5.09 5.09 5.53 5.53
0.5 of the way from Z to C_2: -0.88 -0.88 -0.63 -0.63 -0.47 -0.47 -0.17 -0.17 4.28 4.28 4.66 4.66 5.08 5.08 5.51 5.51
0.5 of the way from C_2 to Y_2: -0.88 -0.73 -0.64 -0.60 -0.48 -0.45 0.02 0.04 4.20 4.38 4.42 4.52 4.71 4.75 5.41 5.42
0.5 of the way from Y_2 to Γ: -1.01 -0.84 -0.67 -0.58 -0.50 -0.46 -0.22 -0.15 4.19 4.39 4.50 4.82 5.04 5.17 5.40 5.61
The density of states per eV and atom, smeared by 0.1 eV, against the energy in eV from the valence top. An orbital's share counts only what lies in the atoms' spheres. Energies with no states are left out. Columns: total, O s, O p, K s, K d, Se p, Ag d.
-6.0: 0.13 0.01 0.06 0.00 0.00 0.03 0.00
-5.8: 0.78 0.03 0.35 0.00 0.00 0.17 0.02
-5.6: 1.17 0.05 0.53 0.00 0.00 0.26 0.02
-5.4: 1.08 0.05 0.49 0.00 0.00 0.25 0.01
-5.2: 0.86 0.03 0.37 0.00 0.00 0.20 0.01
-5.0: 0.47 0.01 0.18 0.00 0.00 0.11 0.01
-4.8: 0.47 0.01 0.18 0.00 0.00 0.12 0.01
-4.6: 0.03 0.00 0.01 0.00 0.00 0.01 0.00
-3.6: 0.04 0.00 0.02 0.00 0.00 0.00 0.00
-3.4: 0.51 0.00 0.27 0.00 0.00 0.01 0.05
-3.2: 0.38 0.00 0.20 0.00 0.00 0.01 0.05
-3.0: 0.95 0.00 0.49 0.01 0.00 0.01 0.14
-2.8: 0.79 0.00 0.41 0.01 0.00 0.01 0.11
-2.6: 0.92 0.00 0.48 0.01 0.01 0.00 0.15
-2.4: 0.90 0.00 0.45 0.01 0.01 0.00 0.18
-2.2: 0.64 0.00 0.32 0.00 0.00 0.00 0.13
-2.0: 0.76 0.00 0.38 0.01 0.00 0.01 0.16
-1.8: 1.00 0.00 0.52 0.01 0.01 0.01 0.20
-1.6: 1.15 0.00 0.56 0.01 0.01 0.01 0.28
-1.4: 1.37 0.00 0.59 0.01 0.01 0.02 0.45
-1.2: 1.13 0.00 0.52 0.01 0.01 0.02 0.32
-1.0: 0.77 0.00 0.32 0.00 0.00 0.03 0.25
-0.8: 0.80 0.00 0.33 0.01 0.00 0.04 0.24
-0.6: 0.76 0.00 0.31 0.00 0.00 0.03 0.24
-0.4: 0.55 0.00 0.21 0.00 0.00 0.01 0.23
-0.2: 0.44 0.00 0.15 0.00 0.00 0.01 0.20
0.0: 0.28 0.00 0.10 0.00 0.00 0.00 0.13
0.2: 0.02 0.00 0.01 0.00 0.00 0.00 0.01
3.8: 0.01 0.00 0.00 0.00 0.00 0.00 0.00
4.0: 0.17 0.01 0.03 0.01 0.00 0.02 0.00
4.2: 0.46 0.02 0.08 0.02 0.01 0.05 0.00
4.4: 0.28 0.01 0.05 0.01 0.01 0.04 0.00
4.6: 0.30 0.01 0.05 0.01 0.01 0.05 0.00
4.8: 0.42 0.02 0.08 0.01 0.01 0.07 0.00
5.0: 0.45 0.02 0.08 0.02 0.02 0.07 0.00
5.2: 0.46 0.01 0.09 0.02 0.02 0.07 0.00
5.4: 0.45 0.01 0.09 0.01 0.02 0.07 0.00
5.6: 0.53 0.01 0.11 0.02 0.02 0.08 0.00
5.8: 0.47 0.01 0.10 0.01 0.02 0.07 0.00
6.0: 0.35 0.01 0.08 0.01 0.02 0.05 0.00
6.2: 0.28 0.01 0.07 0.01 0.01 0.03 0.00
6.4: 0.21 0.01 0.05 0.01 0.01 0.02 0.00
6.6: 0.24 0.01 0.05 0.01 0.02 0.03 0.00
6.8: 0.46 0.01 0.08 0.03 0.06 0.05 0.00
7.0: 0.38 0.01 0.06 0.03 0.06 0.03 0.00
7.2: 0.52 0.01 0.08 0.04 0.09 0.03 0.00
7.4: 0.52 0.01 0.07 0.05 0.10 0.03 0.00
7.6: 0.48 0.01 0.06 0.05 0.10 0.02 0.00
7.8: 0.50 0.00 0.05 0.05 0.13 0.02 0.00
8.0: 0.52 0.01 0.05 0.05 0.13 0.02 0.00
8.2: 0.59 0.01 0.06 0.05 0.16 0.03 0.00
8.4: 0.61 0.01 0.06 0.05 0.18 0.03 0.00
8.6: 0.42 0.00 0.04 0.04 0.12 0.03 0.00
8.8: 0.58 0.01 0.05 0.05 0.19 0.03 0.00
9.0: 0.71 0.01 0.06 0.05 0.23 0.04 0.00

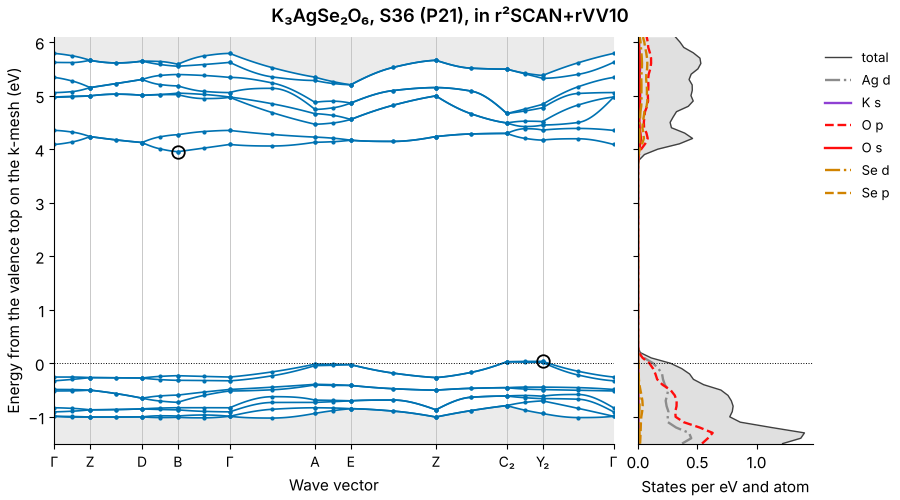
Bands and density of states of S36, in its cell of 24 atoms. The gap is 3.92 eV and indirect. The valence top lies at Y₂ with most weight on Ag d, and the conduction bottom at B with most on O p. Dots are calculated levels and lines join them in order of energy; only 16 bands round the valence top were kept, and any others lie in the grey areas. Rings mark the band edges.

S370, an ordered state of polymorph S377, has 24 atoms in the cell that was calculated.
Relaxed:
P1; a 5.827, b 6.893, c 10.396, α 90.5, β 93.1, γ 91.0
K 0.746 0.157 0.101
K 0.245 0.985 0.254
K 0.758 0.005 0.767
K 0.274 0.837 0.921
K 0.765 0.840 0.428
K 0.256 0.150 0.570
Ag 0.261 0.486 0.251
Ag 0.759 0.503 0.757
Se 0.756 0.648 0.095
Se 0.240 0.342 0.923
Se 0.259 0.646 0.595
Se 0.758 0.344 0.427
O 0.834 0.805 0.980
O 0.482 0.711 0.702
O 0.036 0.763 0.658
O 0.278 0.223 0.064
O 0.951 0.305 0.889
O 0.751 0.229 0.570
O 0.311 0.784 0.466
O 0.364 0.192 0.819
O 0.943 0.204 0.348
O 0.531 0.765 0.156
O 0.500 0.274 0.353
O 0.964 0.687 0.216
K has 6 or 7 O at 2.52–3.21 Å (uncounted ones from 3.30); Ag has 3 or 4 O at 2.22–2.70 Å (uncounted ones from 2.69); Se has 3 O at 1.69–1.72 Å.
By those neighbours, the K polyhedra share corners, edges and faces with one another and form sheets; no two Ag share an anion; no two Se share an anion. All the bonds between cations and anions together form a three-dimensional network.
Volume 17.37 Å³/atom. Energy +13.5 meV/atom above DFT's lowest, where the learned potential had +10.5 above its own lowest of these.
On the final k-mesh, 4×4×3, the largest force is 0.036 eV/Å.
The gap is 3.59 eV, and the smallest direct one 3.65 eV.
The valence top lies at X, and is 58% Ag d and 38% O p. Its inverse masses along x, y and z are 0.22, 0.02 and 0.02 per electron mass.
The conduction bottom lies at k = (0.250, 0.000, 0.333) in the calculated cell's axes, and is 43% O p, 19% Se p, 9% O s, 7% Ag s and 7% K s. Its inverse masses along x, y and z are 0.72, 0.31 and 0.58 per electron mass.
The relaxation and the bands in r²SCAN+rVV10 took 10.57 CPU core-hours.
In our DFT code, on that code's own k-mesh, r²SCAN without rVV10 gives a gap of 3.63 eV and the hybrid with 33.8% exact exchange 6.64 eV. That share is 1/ε∞, with ε∞ = 2.96 from r²SCAN's linear response for F2-1, since this one's own ε∞ wasn't calculated. Adding the shift gives 6.59 eV.

S377, an ordered state, has 12 atoms in the cell that was calculated.
Relaxed:
C2; a 9.916, b 6.107, c 6.901, α 90.0, β 90.9, γ 90.0
K 2a 0.500 0.671 0.000
K 4c 0.340 0.184 0.843
Ag 2b 0.500 0.684 0.500
Se 4c 0.330 0.172 0.348
O 4c 0.166 0.108 0.294
O 4c 0.140 0.889 0.798
O 4c 0.413 0.968 0.233
K has 6 O at 2.58–3.09 Å; Ag has 4 O at 2.24–2.67 Å; Se has 3 O at 1.69–1.71 Å.
By those neighbours, the K polyhedra share corners and edges with one another and form sheets; no two Ag share an anion; no two Se share an anion. All the bonds between cations and anions together form a three-dimensional network.
Volume 17.41 Å³/atom. Energy +14.0 meV/atom above DFT's lowest, where the learned potential had +10.6 above its own lowest of these.
On the final k-mesh, 5×5×4, the largest force is 0.013 eV/Å.
The gap is 3.62 eV, and the smallest direct one 3.67 eV.
The valence top lies at 0.5 of the way from D_2 to A, and is 58% Ag d and 39% O p. Its inverse masses along x, y and z are 0.09, 0.29 and 0.00 per electron mass.
The conduction bottom lies at 0.75 of the way from Γ to C, and is 42% O p, 19% Se p, 9% O s, 8% Ag s and 8% K s. Its inverse masses along x, y and z are 0.82, 0.51 and 0.36 per electron mass.
The relaxation and the bands in r²SCAN+rVV10 took 2.27 CPU core-hours.
In our DFT code, on that code's own k-mesh, r²SCAN without rVV10 gives a gap of 3.68 eV and the hybrid with 33.8% exact exchange 6.66 eV. That share is 1/ε∞, with ε∞ = 2.96 from r²SCAN's linear response for F2-1, since this one's own ε∞ wasn't calculated. Adding the shift gives 6.60 eV.

S39, an ordered state, has 36 atoms in the cell that was calculated.
Its relaxation, from the learned potential's structure, with the volume in Å³/atom, the pressure in GPa, the largest force in eV/Å and the energy in meV/atom above the last step's:
17.557 +0.93 0.810 +2.10
17.208 +1.61 0.802 +2.50
17.436 +0.05 0.107 +0.28
17.408 -0.33 0.270 +0.86
17.421 +0.01 0.068 +0.05
17.423 +0.02 0.048 +0.08
17.425 -0.01 0.017 0.00
Relaxed:
P1; a 5.815, b 6.874, c 15.933, α 91.9, β 99.7, γ 90.7
K 0.984 0.135 0.994
K 0.449 0.486 0.892
K 0.984 0.656 0.985
K 0.331 0.632 0.662
K 0.218 0.018 0.439
K 0.675 0.187 0.337
K 0.096 0.523 0.206
K 0.684 0.670 0.348
K 0.566 0.798 0.125
Ag 0.898 0.784 0.766
Ag 0.333 0.139 0.667
Ag 0.777 0.480 0.562
Se 0.899 0.287 0.765
Se 0.440 0.969 0.877
Se 0.226 0.500 0.453
Se 0.771 0.994 0.573
Se 0.542 0.316 0.112
Se 0.120 0.007 0.218
O 0.748 0.463 0.707
O 0.182 0.332 0.750
O 0.909 0.377 0.865
O 0.516 0.824 0.799
O 0.594 0.877 0.967
O 0.162 0.887 0.881
O 0.066 0.402 0.363
O 0.497 0.411 0.447
O 0.144 0.366 0.532
O 0.757 0.945 0.468
O 0.916 0.798 0.618
O 0.487 0.943 0.586
O 0.302 0.418 0.057
O 0.757 0.415 0.066
O 0.576 0.440 0.208
O 0.089 0.880 0.123
O 0.359 0.907 0.275
O 0.904 0.911 0.264
K has 6 to 8 O at 2.57–3.17 Å (uncounted ones from 3.24); Ag has 2 or 4 O at 2.14–2.45 Å; Se has 3 O at 1.68–1.73 Å.
By those neighbours, the K polyhedra share corners, edges and faces with one another and form a three-dimensional network; the Ag polyhedra share edges with one another and form isolated groups; no two Se share an anion. All the bonds between cations and anions together form a three-dimensional network.

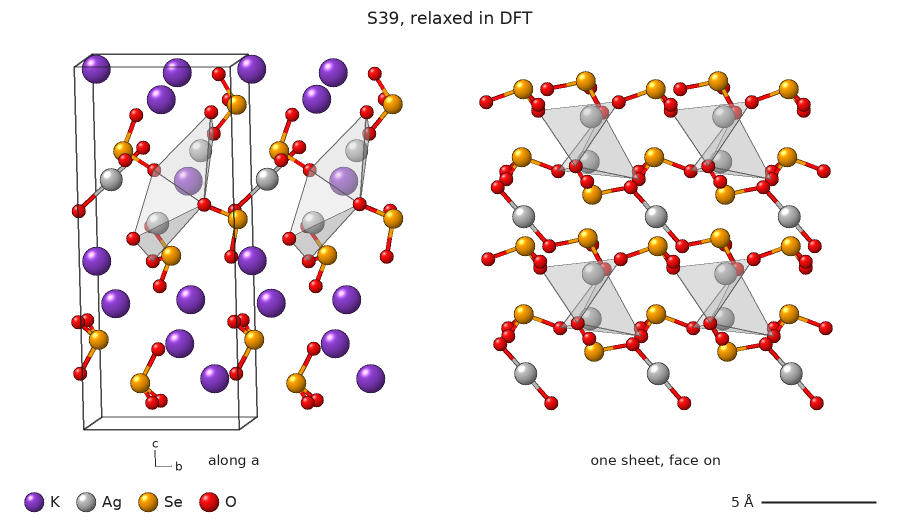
S39, relaxed in DFT, seen along a (left) and as one sheet, face on (right), with its conventional cell outlined. Polyhedra are drawn round Ag where four to nine neighbours enclose it, and the bonds of K are left out.

Volume 17.42 Å³/atom. Energy +7.0 meV/atom above DFT's lowest, where the learned potential had +5.9 above its own lowest of these.
On the final k-mesh, 4×4×2, the largest force is 0.016 eV/Å.
The gap is 3.37 eV, and the smallest direct one 3.50 eV.
The valence top lies at k = (0.500, 0.000, 0.000) in the calculated cell's axes, and is 50% Ag d and 44% O p. Its inverse masses along x, y and z are 0.17, 0.63 and 0.02 per electron mass.
The conduction bottom lies at k = (0.000, 0.500, 0.000) in the calculated cell's axes, and is 32% O p, 19% Ag s, 14% O s, 13% Se p and 8% K s. Its inverse masses along x, y and z are 0.80, 1.04 and 0.02 per electron mass.
The relaxation and the bands in r²SCAN+rVV10 took 1411 s on 60 CPU cores (Intel(R) Xeon(R) Processor).
In our DFT code, on that code's own k-mesh, r²SCAN without rVV10 gives a gap of 3.51 eV and the hybrid with 33.8% exact exchange 6.41 eV. That share is 1/ε∞, with ε∞ = 2.96 from r²SCAN's linear response for F2-1, since this one's own ε∞ wasn't calculated. Adding the shift gives 6.27 eV.
The density of states per eV and atom, smeared by 0.1 eV, against the energy in eV from the valence top. An orbital's share counts only what lies in the atoms' spheres. Energies with no states are left out. Columns: total, O s, O p, K s, K d, Se p, Ag d.
-6.4: 0.04 0.00 0.02 0.00 0.00 0.01 0.00
-6.2: 0.18 0.00 0.08 0.00 0.00 0.04 0.01
-6.0: 0.22 0.01 0.10 0.00 0.00 0.05 0.01
-5.8: 0.70 0.03 0.31 0.00 0.00 0.16 0.01
-5.6: 1.08 0.05 0.49 0.01 0.00 0.25 0.02
-5.4: 1.27 0.06 0.57 0.01 0.01 0.30 0.01
-5.2: 0.79 0.03 0.33 0.00 0.00 0.19 0.01
-5.0: 0.48 0.01 0.19 0.00 0.00 0.12 0.01
-4.8: 0.24 0.00 0.09 0.00 0.00 0.06 0.00
-4.6: 0.01 0.00 0.00 0.00 0.00 0.00 0.00
-3.8: 0.07 0.00 0.03 0.00 0.00 0.00 0.02
-3.6: 0.25 0.00 0.11 0.00 0.00 0.00 0.06
-3.4: 0.40 0.00 0.19 0.00 0.00 0.00 0.08
-3.2: 0.59 0.00 0.29 0.00 0.00 0.01 0.11
-3.0: 0.61 0.00 0.30 0.00 0.00 0.01 0.11
-2.8: 0.64 0.00 0.33 0.01 0.00 0.01 0.10
-2.6: 0.95 0.00 0.53 0.01 0.01 0.01 0.10
-2.4: 1.00 0.00 0.51 0.01 0.01 0.01 0.18
-2.2: 1.04 0.00 0.41 0.00 0.00 0.01 0.36
-2.0: 0.92 0.00 0.39 0.00 0.00 0.01 0.30
-1.8: 1.04 0.00 0.51 0.01 0.01 0.01 0.25
-1.6: 1.28 0.00 0.66 0.01 0.01 0.01 0.28
-1.4: 1.05 0.00 0.48 0.00 0.01 0.01 0.31
-1.2: 0.89 0.00 0.46 0.00 0.01 0.01 0.20
-1.0: 0.86 0.00 0.42 0.01 0.00 0.04 0.18
-0.8: 0.93 0.00 0.42 0.01 0.01 0.05 0.21
-0.6: 0.60 0.00 0.23 0.00 0.00 0.02 0.23
-0.4: 0.46 0.00 0.16 0.00 0.00 0.01 0.19
-0.2: 0.42 0.00 0.15 0.00 0.00 0.01 0.17
0.0: 0.16 0.00 0.06 0.00 0.00 0.00 0.07
0.2: 0.01 0.00 0.00 0.00 0.00 0.00 0.00
3.4: 0.03 0.00 0.01 0.00 0.00 0.00 0.00
3.6: 0.15 0.01 0.03 0.00 0.00 0.01 0.01
3.8: 0.17 0.01 0.03 0.00 0.00 0.01 0.01
4.0: 0.14 0.01 0.03 0.00 0.00 0.01 0.00
4.2: 0.30 0.01 0.06 0.01 0.01 0.03 0.00
4.4: 0.34 0.01 0.07 0.01 0.01 0.04 0.00
4.6: 0.45 0.01 0.10 0.01 0.01 0.06 0.00
4.8: 0.43 0.01 0.09 0.01 0.01 0.06 0.00
5.0: 0.34 0.01 0.07 0.01 0.01 0.05 0.00
5.2: 0.35 0.01 0.07 0.01 0.01 0.05 0.00
5.4: 0.28 0.01 0.06 0.01 0.01 0.04 0.00
5.6: 0.35 0.01 0.07 0.01 0.01 0.05 0.00
5.8: 0.29 0.01 0.05 0.02 0.01 0.04 0.00
6.0: 0.40 0.01 0.08 0.02 0.02 0.06 0.00
6.2: 0.42 0.01 0.08 0.02 0.03 0.06 0.00
6.4: 0.44 0.02 0.08 0.03 0.03 0.06 0.00
6.6: 0.43 0.01 0.08 0.02 0.03 0.05 0.00
6.8: 0.29 0.01 0.06 0.02 0.02 0.04 0.00
7.0: 0.32 0.01 0.05 0.03 0.03 0.03 0.00
7.2: 0.22 0.01 0.03 0.02 0.03 0.02 0.00
7.4: 0.29 0.01 0.03 0.04 0.05 0.02 0.00
7.6: 0.42 0.01 0.04 0.05 0.09 0.03 0.00
7.8: 0.52 0.01 0.05 0.05 0.14 0.03 0.00
8.0: 0.57 0.01 0.05 0.05 0.16 0.03 0.00
8.2: 0.64 0.01 0.05 0.06 0.19 0.04 0.00
8.4: 0.66 0.01 0.06 0.06 0.20 0.04 0.00
8.6: 0.72 0.01 0.06 0.06 0.23 0.04 0.00
8.8: 0.68 0.01 0.06 0.05 0.22 0.04 0.00
9.0: 0.68 0.01 0.06 0.04 0.22 0.04 0.00
9.2: 0.68 0.01 0.06 0.04 0.23 0.04 0.00
9.4: 0.67 0.01 0.07 0.04 0.24 0.04 0.00
9.6: 0.69 0.01 0.06 0.04 0.26 0.04 0.00
9.8: 0.64 0.00 0.05 0.03 0.25 0.03 0.00

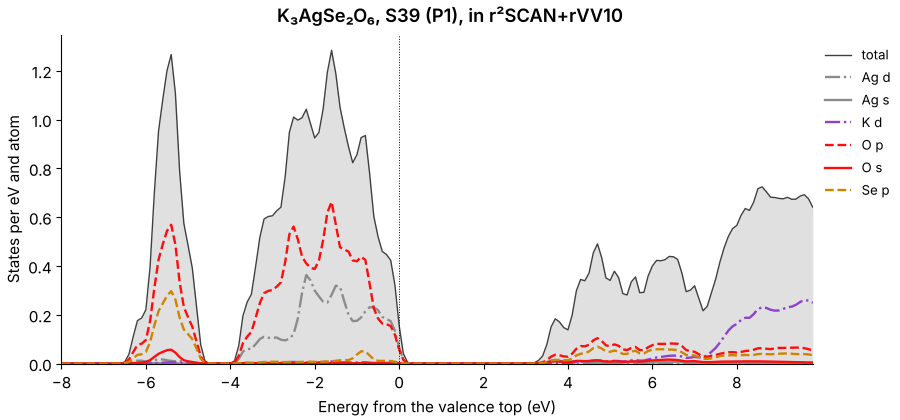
Density of states of S39, smeared by 0.1 eV. The gap on the k-mesh is 3.37 eV. The valence top has most weight on Ag d, and the conduction bottom on O p. No bands along a path were calculated for this cell of 36 atoms.

S442, an ordered state, has 36 atoms in the cell that was calculated.
Relaxed:
P1; a 5.633, b 7.216, c 15.883, α 89.1, β 81.3, γ 87.2
K 0.044 0.832 0.990
K 0.538 0.533 0.875
K 0.938 0.363 0.020
K 0.147 0.203 0.795
K 0.190 0.497 0.566
K 0.669 0.277 0.663
K 0.792 0.138 0.430
K 0.339 0.351 0.329
K 0.403 0.159 0.131
Ag 0.644 0.768 0.658
Ag 0.310 0.863 0.343
Ag 0.919 0.570 0.226
Se 0.082 0.671 0.772
Se 0.569 0.038 0.902
Se 0.728 0.632 0.435
Se 0.256 0.999 0.559
Se 0.446 0.660 0.126
Se 0.879 0.962 0.223
O 0.334 0.553 0.723
O 0.869 0.574 0.721
O 0.036 0.563 0.869
O 0.667 0.186 0.822
O 0.357 0.172 0.965
O 0.398 0.894 0.857
O 0.857 0.476 0.360
O 0.431 0.640 0.421
O 0.719 0.498 0.524
O 0.267 0.124 0.467
O 0.144 0.157 0.633
O 0.558 0.982 0.570
O 0.612 0.667 0.029
O 0.184 0.569 0.105
O 0.572 0.477 0.175
O 0.918 0.064 0.126
O 0.624 0.064 0.275
O 0.096 0.056 0.273
K has 6 to 8 O at 2.60–3.19 Å (uncounted ones from 3.20); Ag has 3 O at 2.16–2.49 Å; Se has 3 O at 1.68–1.73 Å.
By those neighbours, the K polyhedra share corners, edges and faces with one another and form a three-dimensional network; no two Ag share an anion; no two Se share an anion. All the bonds between cations and anions together form a three-dimensional network.
Volume 17.70 Å³/atom. Energy +12.1 meV/atom above DFT's lowest, where the learned potential had +11.0 above its own lowest of these.
On the final k-mesh, 4×3×2, the largest force is 0.022 eV/Å.
The gap is 3.27 eV, and the smallest direct one 3.27 eV.
The valence top lies at k = (0.000, 0.000, 0.000) in the calculated cell's axes, and is 51% Ag d and 43% O p. Its inverse masses along x, y and z are 0.74, 0.02 and 0.00 per electron mass.
The conduction bottom lies at k = (0.500, 0.000, 0.000) in the calculated cell's axes, and is 39% O p, 15% Se p, 13% Ag d, 8% Ag s and 8% O s. Its inverse masses along x, y and z are 0.35, 0.25 and 0.02 per electron mass.
The relaxation and the bands in r²SCAN+rVV10 took 34.77 CPU core-hours.
In our DFT code, on that code's own k-mesh, r²SCAN without rVV10 gives a gap of 3.30 eV and the hybrid with 33.8% exact exchange 6.13 eV. That share is 1/ε∞, with ε∞ = 2.96 from r²SCAN's linear response for F2-1, since this one's own ε∞ wasn't calculated. Adding the shift gives 6.09 eV.
